# The electronic structure of Zn5SbSe4SCl3, state by state (part 2 of 2)

The nominal charges in Zn5SbSe4SCl3 are Zn +2, Sb +3, Se -2, S -2 and Cl -1. A search with a learned interatomic potential found its low states, of which a few were chosen to stand for the rest. The states were relaxed in DFT (VASP 6.6.1, r²SCAN+rVV10, PAW, a cutoff of 600 eV, no spin-orbit coupling and no U), keeping their symmetry. They were picked by the potential's energies, as the lowest states of the close polymorphs and of some unlike ones, with samples of the orderings, so some low states are left out. The relaxations used a coarser k-mesh than the final energies and bands. A structure is given by its space group, its conventional cell in Å and degrees, and one atom of each site, with its Wyckoff position and fractional coordinates. Wave vectors and meshes refer to the primitive cell that was calculated, which isn't always the one printed. An atom's neighbours are those within 1.2 times the distance of its nearest, with each distance scaled by the two atoms' covalent radii, and any within the sum of those radii.

F2-338, an ordering of polymorph F2, has 56 atoms in the cell that was calculated.
Relaxed:
P1; a 5.546, b 11.159, c 21.527, α 86.6, β 86.7, γ 89.7
Zn 0.926 0.702 0.638
Zn 0.950 0.725 0.380
Zn 0.395 0.187 0.766
Zn 0.336 0.665 0.990
Zn 0.443 0.223 0.509
Zn 0.403 0.460 0.638
Zn 0.475 0.487 0.379
Zn 0.877 0.944 0.767
Zn 0.334 0.392 0.988
Zn 0.947 0.969 0.509
Zn 0.904 0.203 0.642
Zn 0.965 0.233 0.377
Zn 0.386 0.692 0.771
Zn 0.836 0.165 0.987
Zn 0.444 0.713 0.510
Zn 0.424 0.958 0.642
Zn 0.463 0.978 0.377
Zn 0.884 0.442 0.770
Zn 0.337 0.939 0.988
Zn 0.945 0.479 0.509
Sb 0.126 0.563 0.211
Sb 0.627 0.313 0.212
Sb 0.134 0.060 0.212
Sb 0.618 0.816 0.211
Se 0.063 0.784 0.162
Se 0.287 0.141 0.315
Se 0.149 0.323 0.705
Se 0.179 0.089 0.576
Se 0.204 0.356 0.444
Se 0.785 0.888 0.315
Se 0.648 0.574 0.704
Se 0.679 0.835 0.575
Se 0.072 0.283 0.163
Se 0.281 0.643 0.315
Se 0.151 0.824 0.705
Se 0.203 0.846 0.444
Se 0.574 0.534 0.163
Se 0.788 0.394 0.314
Se 0.680 0.342 0.575
Se 0.704 0.101 0.444
S 0.560 0.030 0.170
S 0.703 0.600 0.446
S 0.179 0.588 0.573
S 0.650 0.073 0.705
Cl 0.116 0.562 0.828
Cl 0.119 0.806 0.936
Cl 0.092 0.524 0.043
Cl 0.621 0.307 0.826
Cl 0.605 0.054 0.928
Cl 0.571 0.271 0.048
Cl 0.125 0.058 0.824
Cl 0.093 0.289 0.928
Cl 0.067 0.041 0.048
Cl 0.627 0.811 0.827
Cl 0.577 0.536 0.937
Cl 0.553 0.796 0.043
Zn has 4 Se/S/Cl at 2.26–2.49 Å; Sb has 3 Se/S at 2.51–2.66 Å.
By those neighbours, the Zn polyhedra share corners and edges with one another and form sheets; the Sb polyhedra share corners with one another and form chains. All the bonds between cations and anions together form sheets.
Volume 23.71 Å³/atom. Energy +6.2 meV/atom above DFT's lowest, where the learned potential had +5.3 above its own lowest of these.
On the final k-mesh, 4×2×1, the largest force is 0.012 eV/Å.
The gap is 1.59 eV, and direct.
The valence top lies at k = (0.500, 0.000, 0.000) in the calculated cell's axes, and is 64% Se p, 18% Sb s, 5% Sb p and 4% S p. Its inverse masses along x, y and z are 0.46, 0.53 and -0.01 per electron mass.
The conduction bottom lies at k = (0.500, 0.000, 0.000) in the calculated cell's axes, and is 47% Sb p, 19% Se p, 10% Se s, 7% Sb s and 4% Zn s. Its inverse masses along x, y and z are 2.66, 2.86 and 0.02 per electron mass.
The relaxation and the bands in r²SCAN+rVV10 took 20971 s on 16 CPU cores (AMD EPYC), not counting earlier runs of it.
In our DFT code, on that code's own k-mesh, r²SCAN without rVV10 gives a gap of 1.64 eV and the hybrid with 18.9% exact exchange 2.50 eV. That share is 1/ε∞, with ε∞ = 5.29 from r²SCAN's linear response for F3-1, since this one's own ε∞ wasn't calculated. Adding the shift gives 2.44 eV.

F2-406, an ordering of polymorph F2, has 56 atoms in the cell that was calculated.
The relaxation didn't finish. Its last structure:
P1; a 5.589, b 11.088, c 21.857, α 94.7, β 92.4, γ 90.3
Zn 0.086 0.280 0.637
Zn 0.059 0.247 0.385
Zn 0.585 0.814 0.762
Zn 0.644 0.343 0.980
Zn 0.562 0.777 0.514
Zn 0.582 0.536 0.639
Zn 0.540 0.491 0.395
Zn 0.106 0.052 0.763
Zn 0.634 0.616 0.983
Zn 0.051 0.018 0.514
Zn 0.073 0.797 0.639
Zn 0.022 0.751 0.386
Zn 0.603 0.305 0.768
Zn 0.129 0.845 0.990
Zn 0.543 0.258 0.511
Zn 0.568 0.035 0.637
Zn 0.541 0.990 0.373
Zn 0.099 0.558 0.766
Zn 0.622 0.070 0.991
Zn 0.068 0.511 0.512
Sb 0.932 0.458 0.234
Sb 0.510 0.732 0.216
Sb 0.908 0.963 0.165
Sb 0.412 0.201 0.221
Se 0.991 0.254 0.170
Se 0.784 0.850 0.309
Se 0.839 0.676 0.703
Se 0.801 0.634 0.453
Se 0.439 0.991 0.156
Se 0.234 0.095 0.314
Se 0.340 0.420 0.703
Se 0.878 0.728 0.149
Se 0.755 0.352 0.326
Se 0.836 0.169 0.702
Se 0.816 0.395 0.574
Se 0.793 0.127 0.445
Se 0.962 0.008 0.051
Se 0.506 0.492 0.190
Se 0.318 0.656 0.577
Se 0.298 0.887 0.447
S 0.816 0.907 0.577
S 0.315 0.147 0.575
S 0.297 0.377 0.451
S 0.336 0.924 0.700
Cl 0.865 0.440 0.824
Cl 0.839 0.193 0.928
Cl 0.876 0.486 0.035
Cl 0.356 0.696 0.821
Cl 0.378 0.946 0.929
Cl 0.374 0.723 0.044
Cl 0.856 0.941 0.820
Cl 0.872 0.724 0.927
Cl 0.352 0.188 0.822
Cl 0.286 0.613 0.338
Cl 0.402 0.470 0.928
Cl 0.429 0.231 0.042
Zn has 4 Se/S/Cl at 2.25–2.49 Å; Sb has 3 or 4 Se at 2.57–3.00 Å.
By those neighbours, the Zn polyhedra share corners and edges with one another and form sheets; the Sb polyhedra share corners with one another and form sheets. All the bonds between cations and anions together form sheets.
Volume 24.09 Å³/atom. Energy +9.8 meV/atom above DFT's lowest, where the learned potential had +10.6 above its own lowest of these.
On the final k-mesh, 6×3×2, the largest force is 0.073 eV/Å.
The gap is 1.45 eV, and direct.
The valence top lies at k = (0.500, 0.333, 0.500) in the calculated cell's axes, and is 68% Se p, 15% Sb s and 10% Sb p. Its inverse masses along x, y and z are -0.16, 0.49 and 0.01 per electron mass.
The conduction bottom lies at k = (0.500, 0.333, 0.500) in the calculated cell's axes, and is 61% Sb p, 15% Se p, 8% Se s and 6% Se d. Its inverse masses along x, y and z are 9.73, 0.06 and 0.00 per electron mass.
The relaxation and the bands in r²SCAN+rVV10 took 17081 s on 16 CPU cores (AMD EPYC), not counting earlier runs of it.
In our DFT code, on that code's own k-mesh, r²SCAN without rVV10 gives a gap of 1.65 eV and the hybrid with 18.9% exact exchange 2.55 eV. That share is 1/ε∞, with ε∞ = 5.29 from r²SCAN's linear response for F3-1, since this one's own ε∞ wasn't calculated. Adding the shift gives 2.35 eV.

F3-1, one ordering of polymorph F3, has 14 atoms in the cell that was calculated.
Its relaxation, from the learned potential's structure, with the volume in Å³/atom, the pressure in GPa, the largest force in eV/Å and the energy in meV/atom above the last step's:
24.528 +0.02 0.174 +0.49
25.021 -0.47 0.160 +1.18
24.538 +0.08 0.011 0.00
Relaxed:
P1; a 3.904, b 6.386, c 13.807, α 93.7, β 90.0, γ 90.0
Zn 0.583 0.124 0.028
Zn 0.083 0.585 0.625
Zn 0.583 0.522 0.370
Zn 0.083 0.122 0.801
Zn 0.583 0.618 0.878
Sb 0.083 0.988 0.413
Se 0.583 0.678 0.536
Se 0.083 0.669 0.290
Se 0.083 0.740 0.793
Se 0.583 0.155 0.311
S 0.583 0.251 0.876
Cl 0.083 0.251 0.102
Cl 0.082 0.222 0.644
Cl 0.583 0.768 0.035
Zn has 4 Se/S/Cl at 2.28–2.46 Å; Sb has 3 Se at 2.57–2.67 Å.
By those neighbours, the Zn polyhedra share corners with one another and form sheets; the Sb polyhedra share corners with one another and form chains. All the bonds between cations and anions together form sheets.

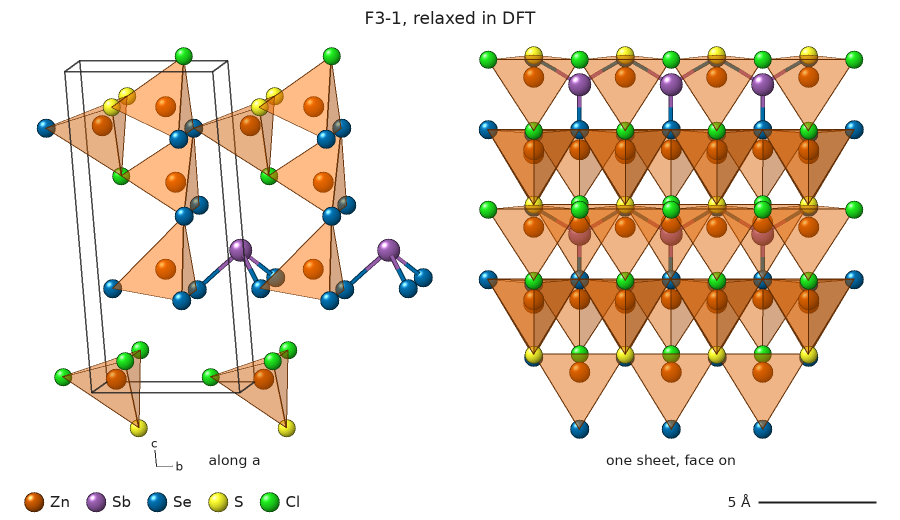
F3-1, relaxed in DFT, seen along a (left) and as one sheet, face on (right), with its conventional cell outlined. Polyhedra are drawn round Zn.

Volume 24.54 Å³/atom. Energy 0.0 meV/atom above DFT's lowest, where the learned potential had +0.8 above its own lowest of these.
On the final k-mesh, 6×4×2, the largest force is 0.011 eV/Å.
The gap is 1.91 eV, and direct to within 0.005 eV.
The valence top lies at Z, and is 74% Se p, 8% Zn d, 4% Cl p, 4% Zn p and 4% Sb p. Its inverse masses along x, y and z are -1.34, 1.39 and 0.58 per electron mass.
The conduction bottom lies at Z, and is 42% Sb p, 16% Se s, 13% Zn s, 12% Se p and 4% Sb s. Its inverse masses along x, y and z are 6.37, 2.19 and 0.88 per electron mass.
The relaxation and the bands in r²SCAN+rVV10 took 1264 s on 16 CPU cores (AMD EPYC).
In our DFT code, on that code's own k-mesh, r²SCAN without rVV10 gives a gap of 1.94 eV and the hybrid with 18.9% exact exchange 2.95 eV. That share is 1/ε∞, with ε∞ = 5.29 from r²SCAN's linear response for this state. Adding the shift gives 2.92 eV.
The bands nearest the valence top, in eV from it:
Γ: -1.72 -1.06 -0.96 -0.94 -0.54 -0.27 -0.17 -0.03 1.98 2.65 3.04 3.30 3.43 3.58 3.99 4.36
X: -1.67 -1.66 -1.49 -1.23 -0.94 -0.57 -0.33 -0.31 1.99 3.28 3.54 3.55 3.81 3.97 4.04 4.72
Y: -2.32 -2.22 -2.19 -1.94 -1.64 -1.45 -1.20 -1.12 2.73 3.02 4.02 4.15 4.69 4.70 4.78 5.10
Z: -1.64 -1.14 -1.01 -0.95 -0.52 -0.24 -0.17 0.00 1.91 2.69 3.18 3.30 3.44 3.57 3.96 4.32
R_2: -2.28 -2.03 -2.00 -1.84 -1.71 -1.29 -0.90 -0.80 2.63 3.01 3.20 3.83 3.96 4.19 4.38 4.88
T_2: -2.35 -2.29 -2.04 -1.90 -1.65 -1.54 -1.25 -1.12 2.79 3.04 4.06 4.21 4.60 4.74 4.85 5.12
U_2: -1.75 -1.66 -1.39 -1.26 -0.91 -0.71 -0.34 -0.28 2.03 3.36 3.55 3.60 3.73 3.88 4.14 4.76
V_2: -2.25 -2.13 -1.98 -1.87 -1.68 -1.28 -0.91 -0.82 2.62 3.06 3.17 3.67 3.99 4.09 4.67 4.79
0.1 of the way from Γ to X: -1.72 -1.09 -0.96 -0.94 -0.55 -0.28 -0.17 -0.05 1.99 2.67 3.06 3.31 3.45 3.58 4.00 4.36
0.2 of the way from Γ to X: -1.72 -1.18 -0.98 -0.96 -0.57 -0.33 -0.19 -0.09 2.02 2.73 3.10 3.33 3.48 3.58 4.01 4.37
0.3 of the way from Γ to X: -1.72 -1.30 -1.03 -0.99 -0.61 -0.40 -0.21 -0.13 2.05 2.81 3.17 3.36 3.51 3.59 4.03 4.42
0.4 of the way from Γ to X: -1.71 -1.43 -1.13 -1.03 -0.66 -0.47 -0.23 -0.17 2.07 2.90 3.28 3.39 3.51 3.62 4.05 4.51
0.5 of the way from Γ to X: -1.69 -1.54 -1.24 -1.07 -0.72 -0.53 -0.26 -0.20 2.06 3.00 3.39 3.43 3.51 3.68 4.06 4.63
0.6 of the way from Γ to X: -1.70 -1.62 -1.35 -1.12 -0.79 -0.56 -0.28 -0.24 2.05 3.10 3.47 3.47 3.56 3.75 4.07 4.71
0.7 of the way from Γ to X: -1.69 -1.64 -1.42 -1.16 -0.84 -0.57 -0.30 -0.27 2.03 3.18 3.50 3.50 3.66 3.83 4.06 4.73
0.8 of the way from Γ to X: -1.68 -1.65 -1.46 -1.20 -0.90 -0.58 -0.31 -0.29 2.01 3.23 3.52 3.53 3.74 3.91 4.04 4.72
0.9 of the way from Γ to X: -1.67 -1.66 -1.48 -1.22 -0.93 -0.58 -0.32 -0.30 2.00 3.26 3.53 3.54 3.79 3.96 4.04 4.72
0.1 of the way from Y to Γ: -2.35 -2.17 -2.13 -1.87 -1.64 -1.43 -1.21 -1.06 2.74 3.02 4.01 4.18 4.57 4.76 4.84 4.98
0.2 of the way from Y to Γ: -2.40 -2.06 -2.01 -1.82 -1.56 -1.41 -1.19 -0.92 2.79 3.01 3.99 4.22 4.50 4.75 4.89 4.96
0.3 of the way from Y to Γ: -2.40 -1.94 -1.91 -1.77 -1.47 -1.38 -1.08 -0.75 2.85 3.00 3.97 4.16 4.58 4.74 4.87 4.98
0.4 of the way from Y to Γ: -2.32 -1.86 -1.78 -1.65 -1.41 -1.32 -0.89 -0.56 2.87 3.00 3.93 4.03 4.66 4.81 4.83 4.96
0.5 of the way from Y to Γ: -2.13 -1.78 -1.65 -1.54 -1.32 -1.21 -0.69 -0.36 2.84 3.02 3.79 3.88 4.59 4.73 4.92 4.99
0.6 of the way from Y to Γ: -1.88 -1.73 -1.48 -1.37 -1.20 -1.06 -0.52 -0.19 2.81 3.02 3.48 3.69 4.37 4.59 4.90 5.06
0.7 of the way from Y to Γ: -1.78 -1.54 -1.30 -1.14 -1.04 -0.92 -0.36 -0.06 2.78 2.90 3.15 3.48 4.09 4.28 4.69 5.18
0.8 of the way from Y to Γ: -1.78 -1.27 -1.13 -1.03 -0.80 -0.69 -0.26 -0.01 2.48 2.76 3.09 3.32 3.78 3.92 4.37 4.83
0.9 of the way from Y to Γ: -1.74 -1.07 -1.04 -0.96 -0.63 -0.38 -0.20 -0.01 2.12 2.69 3.07 3.28 3.53 3.67 4.10 4.49
0.1 of the way from Γ to Z: -1.72 -1.06 -0.97 -0.94 -0.54 -0.27 -0.17 -0.03 1.98 2.65 3.05 3.30 3.44 3.58 3.99 4.36
0.2 of the way from Γ to Z: -1.71 -1.06 -0.97 -0.94 -0.54 -0.26 -0.17 -0.03 1.98 2.66 3.05 3.30 3.44 3.58 3.99 4.36
0.3 of the way from Γ to Z: -1.70 -1.06 -0.98 -0.94 -0.54 -0.26 -0.17 -0.03 1.97 2.66 3.06 3.30 3.45 3.58 3.98 4.35
0.4 of the way from Γ to Z: -1.69 -1.07 -0.99 -0.94 -0.53 -0.25 -0.17 -0.03 1.96 2.67 3.07 3.30 3.45 3.58 3.98 4.35
0.5 of the way from Γ to Z: -1.68 -1.08 -1.00 -0.94 -0.53 -0.25 -0.17 -0.02 1.95 2.68 3.09 3.30 3.46 3.58 3.97 4.34
0.6 of the way from Γ to Z: -1.67 -1.09 -1.01 -0.95 -0.53 -0.24 -0.17 -0.01 1.94 2.68 3.11 3.30 3.46 3.57 3.97 4.34
0.7 of the way from Γ to Z: -1.66 -1.11 -1.01 -0.95 -0.53 -0.24 -0.17 -0.01 1.93 2.69 3.14 3.30 3.46 3.57 3.97 4.33
0.8 of the way from Γ to Z: -1.65 -1.12 -1.01 -0.95 -0.53 -0.24 -0.17 -0.01 1.92 2.69 3.16 3.30 3.45 3.57 3.96 4.32
0.9 of the way from Γ to Z: -1.64 -1.14 -1.01 -0.95 -0.52 -0.24 -0.17 0.00 1.92 2.69 3.18 3.30 3.45 3.57 3.96 4.32
0.1 of the way from R_2 to Γ: -2.27 -2.04 -1.96 -1.84 -1.69 -1.34 -0.93 -0.76 2.64 3.08 3.21 3.85 3.97 4.23 4.47 4.88
0.2 of the way from R_2 to Γ: -2.27 -2.10 -1.89 -1.78 -1.60 -1.42 -0.94 -0.72 2.63 3.16 3.35 3.91 4.02 4.37 4.62 4.90
0.3 of the way from R_2 to Γ: -2.27 -2.13 -1.79 -1.72 -1.44 -1.38 -0.93 -0.67 2.60 3.20 3.58 3.97 4.16 4.51 4.70 4.97
0.4 of the way from R_2 to Γ: -2.30 -2.04 -1.69 -1.61 -1.41 -1.17 -0.84 -0.58 2.57 3.23 3.72 4.03 4.35 4.58 4.79 4.99
0.5 of the way from R_2 to Γ: -2.22 -1.92 -1.61 -1.46 -1.40 -1.04 -0.66 -0.46 2.59 3.21 3.76 3.97 4.49 4.58 4.83 4.98
0.6 of the way from R_2 to Γ: -2.00 -1.76 -1.56 -1.40 -1.26 -0.94 -0.47 -0.30 2.65 3.11 3.67 3.73 4.37 4.50 4.84 5.01
0.7 of the way from R_2 to Γ: -1.72 -1.59 -1.48 -1.25 -1.08 -0.84 -0.34 -0.15 2.75 2.88 3.31 3.56 4.12 4.25 4.70 5.02
0.8 of the way from R_2 to Γ: -1.73 -1.33 -1.22 -1.05 -0.86 -0.67 -0.25 -0.05 2.50 2.81 3.11 3.37 3.81 3.92 4.38 4.80
0.9 of the way from R_2 to Γ: -1.74 -1.12 -1.04 -0.97 -0.64 -0.40 -0.21 -0.02 2.13 2.72 3.07 3.29 3.54 3.67 4.10 4.49
0.1 of the way from Γ to T_2: -1.73 -1.07 -1.04 -0.96 -0.63 -0.38 -0.20 -0.01 2.12 2.70 3.07 3.28 3.53 3.67 4.10 4.49
0.2 of the way from Γ to T_2: -1.76 -1.27 -1.14 -1.03 -0.80 -0.68 -0.26 -0.01 2.48 2.77 3.08 3.32 3.79 3.93 4.36 4.83
0.3 of the way from Γ to T_2: -1.77 -1.54 -1.35 -1.13 -1.01 -0.92 -0.37 -0.07 2.80 2.90 3.12 3.49 4.10 4.30 4.67 5.17
0.4 of the way from Γ to T_2: -1.86 -1.76 -1.58 -1.28 -1.20 -1.05 -0.52 -0.19 2.82 3.00 3.46 3.68 4.38 4.61 4.85 5.03
0.5 of the way from Γ to T_2: -2.11 -1.86 -1.74 -1.42 -1.32 -1.19 -0.68 -0.38 2.85 3.00 3.79 3.84 4.57 4.76 4.88 4.95
0.6 of the way from Γ to T_2: -2.30 -2.00 -1.82 -1.55 -1.42 -1.29 -0.86 -0.58 2.86 2.99 3.87 4.09 4.62 4.77 4.85 4.95
0.7 of the way from Γ to T_2: -2.37 -2.09 -1.92 -1.70 -1.48 -1.36 -1.05 -0.76 2.86 2.98 3.90 4.24 4.59 4.75 4.82 4.95
0.8 of the way from Γ to T_2: -2.37 -2.11 -2.03 -1.81 -1.56 -1.42 -1.21 -0.92 2.83 3.00 3.96 4.27 4.61 4.73 4.82 4.96
0.9 of the way from Γ to T_2: -2.36 -2.19 -2.06 -1.87 -1.64 -1.49 -1.26 -1.05 2.80 3.03 4.02 4.23 4.62 4.72 4.84 5.04
0.1 of the way from U_2 to Γ: -1.75 -1.66 -1.39 -1.25 -0.90 -0.71 -0.33 -0.27 2.03 3.35 3.54 3.59 3.71 3.87 4.14 4.75
0.2 of the way from U_2 to Γ: -1.74 -1.67 -1.38 -1.22 -0.87 -0.71 -0.32 -0.25 2.04 3.32 3.53 3.56 3.67 3.83 4.14 4.74
0.3 of the way from U_2 to Γ: -1.69 -1.69 -1.37 -1.18 -0.82 -0.69 -0.31 -0.23 2.05 3.26 3.50 3.52 3.61 3.78 4.13 4.73
0.4 of the way from U_2 to Γ: -1.71 -1.62 -1.32 -1.13 -0.77 -0.66 -0.29 -0.20 2.06 3.18 3.45 3.47 3.56 3.71 4.11 4.70
0.5 of the way from U_2 to Γ: -1.69 -1.51 -1.24 -1.08 -0.71 -0.60 -0.26 -0.17 2.06 3.08 3.35 3.43 3.55 3.64 4.08 4.61
0.6 of the way from U_2 to Γ: -1.72 -1.40 -1.13 -1.03 -0.65 -0.52 -0.24 -0.14 2.06 2.96 3.25 3.39 3.53 3.60 4.05 4.50
0.7 of the way from U_2 to Γ: -1.74 -1.29 -1.04 -0.99 -0.60 -0.42 -0.21 -0.11 2.04 2.85 3.17 3.35 3.50 3.60 4.02 4.41
0.8 of the way from U_2 to Γ: -1.75 -1.18 -0.98 -0.96 -0.57 -0.33 -0.19 -0.08 2.01 2.75 3.10 3.33 3.46 3.59 4.01 4.37
0.9 of the way from U_2 to Γ: -1.73 -1.10 -0.96 -0.94 -0.55 -0.28 -0.17 -0.05 1.99 2.68 3.06 3.31 3.44 3.59 4.00 4.36
0.1 of the way from Γ to V_2: -1.73 -1.11 -1.04 -0.96 -0.64 -0.39 -0.21 -0.02 2.13 2.71 3.08 3.29 3.54 3.67 4.10 4.49
0.2 of the way from Γ to V_2: -1.75 -1.33 -1.20 -1.06 -0.86 -0.67 -0.26 -0.05 2.50 2.77 3.16 3.37 3.82 3.90 4.38 4.81
0.3 of the way from Γ to V_2: -1.73 -1.64 -1.39 -1.27 -1.09 -0.83 -0.34 -0.14 2.71 2.89 3.37 3.58 4.11 4.22 4.70 5.02
0.4 of the way from Γ to V_2: -1.99 -1.75 -1.52 -1.44 -1.27 -0.94 -0.47 -0.30 2.63 3.12 3.69 3.79 4.34 4.45 4.82 5.04
0.5 of the way from Γ to V_2: -2.22 -1.88 -1.64 -1.49 -1.40 -1.05 -0.66 -0.45 2.59 3.22 3.82 3.96 4.39 4.60 4.88 5.01
0.6 of the way from Γ to V_2: -2.32 -2.02 -1.72 -1.64 -1.42 -1.17 -0.85 -0.58 2.59 3.23 3.76 3.99 4.25 4.67 4.85 5.05
0.7 of the way from Γ to V_2: -2.29 -2.14 -1.79 -1.74 -1.45 -1.35 -0.93 -0.67 2.61 3.19 3.60 3.93 4.11 4.59 4.75 5.02
0.8 of the way from Γ to V_2: -2.25 -2.15 -1.88 -1.79 -1.55 -1.42 -0.95 -0.73 2.63 3.13 3.39 3.80 4.04 4.38 4.72 4.92
0.9 of the way from Γ to V_2: -2.25 -2.12 -1.93 -1.86 -1.65 -1.33 -0.94 -0.78 2.63 3.08 3.22 3.70 4.01 4.17 4.69 4.83
The density of states per eV and atom, smeared by 0.1 eV, against the energy in eV from the valence top. An orbital's share counts only what lies in the atoms' spheres. Energies with no states are left out. Columns: total, Cl p, Zn s, Zn p, Zn d, Se p, Sb p.
-7.4: 0.02 0.00 0.00 0.00 0.02 0.00 0.00
-7.2: 0.85 0.03 0.01 0.00 0.70 0.00 0.00
-7.0: 2.56 0.06 0.02 0.01 2.14 0.01 0.00
-6.8: 3.04 0.05 0.02 0.01 2.67 0.04 0.00
-6.6: 4.17 0.03 0.02 0.00 3.83 0.05 0.00
-6.4: 3.61 0.01 0.01 0.00 3.32 0.05 0.00
-6.2: 2.92 0.01 0.01 0.00 2.70 0.03 0.00
-6.0: 0.71 0.01 0.01 0.00 0.62 0.01 0.00
-5.8: 0.13 0.02 0.02 0.00 0.04 0.00 0.00
-5.6: 0.31 0.04 0.05 0.00 0.06 0.01 0.00
-5.4: 0.28 0.03 0.05 0.00 0.05 0.02 0.00
-5.2: 0.65 0.07 0.10 0.01 0.10 0.04 0.00
-5.0: 0.46 0.04 0.07 0.01 0.06 0.06 0.01
-4.8: 0.44 0.03 0.06 0.01 0.06 0.06 0.01
-4.6: 0.21 0.01 0.02 0.00 0.03 0.03 0.01
-4.4: 0.34 0.04 0.03 0.01 0.04 0.04 0.01
-4.2: 0.56 0.07 0.04 0.02 0.05 0.07 0.01
-4.0: 0.56 0.10 0.02 0.03 0.04 0.06 0.02
-3.8: 0.86 0.14 0.03 0.04 0.07 0.10 0.02
-3.6: 0.63 0.10 0.02 0.03 0.05 0.07 0.02
-3.4: 0.80 0.15 0.02 0.04 0.06 0.09 0.02
-3.2: 0.94 0.18 0.01 0.04 0.07 0.10 0.03
-3.0: 0.80 0.16 0.01 0.03 0.05 0.09 0.02
-2.8: 0.81 0.17 0.01 0.03 0.05 0.10 0.02
-2.6: 0.95 0.21 0.01 0.03 0.06 0.11 0.03
-2.4: 1.10 0.22 0.01 0.04 0.07 0.14 0.03
-2.2: 0.79 0.13 0.01 0.03 0.05 0.12 0.02
-2.0: 0.73 0.08 0.01 0.04 0.05 0.15 0.01
-1.8: 0.81 0.07 0.01 0.04 0.06 0.20 0.01
-1.6: 0.79 0.06 0.01 0.04 0.06 0.22 0.01
-1.4: 0.62 0.04 0.00 0.03 0.04 0.21 0.01
-1.2: 0.57 0.02 0.00 0.03 0.04 0.21 0.01
-1.0: 0.53 0.01 0.00 0.03 0.03 0.22 0.01
-0.8: 0.41 0.01 0.00 0.02 0.02 0.18 0.01
-0.6: 0.33 0.00 0.00 0.01 0.02 0.15 0.01
-0.4: 0.27 0.00 0.00 0.01 0.01 0.13 0.01
-0.2: 0.33 0.01 0.00 0.01 0.01 0.14 0.01
0.0: 0.08 0.00 0.00 0.00 0.00 0.04 0.00
1.8: 0.01 0.00 0.00 0.00 0.00 0.00 0.00
2.0: 0.08 0.00 0.00 0.00 0.00 0.01 0.02
2.2: 0.03 0.00 0.00 0.00 0.00 0.00 0.01
2.4: 0.01 0.00 0.00 0.00 0.00 0.00 0.00
2.6: 0.25 0.00 0.01 0.00 0.00 0.04 0.05
2.8: 0.39 0.00 0.01 0.01 0.00 0.06 0.09
3.0: 0.47 0.00 0.02 0.01 0.00 0.08 0.10
3.2: 0.29 0.00 0.02 0.00 0.00 0.05 0.06
3.4: 0.27 0.00 0.03 0.01 0.00 0.03 0.05
3.6: 0.47 0.01 0.06 0.01 0.01 0.06 0.06
3.8: 0.43 0.01 0.07 0.01 0.01 0.05 0.04
4.0: 0.42 0.01 0.08 0.02 0.01 0.03 0.02
4.2: 0.56 0.02 0.13 0.03 0.01 0.04 0.01
4.4: 0.40 0.01 0.09 0.02 0.01 0.03 0.01
4.6: 0.51 0.02 0.11 0.02 0.01 0.05 0.01
4.8: 0.59 0.02 0.11 0.03 0.01 0.05 0.02
5.0: 0.47 0.02 0.08 0.03 0.01 0.04 0.01
5.2: 0.25 0.01 0.03 0.02 0.01 0.02 0.00
5.4: 0.38 0.01 0.04 0.03 0.01 0.03 0.01
5.6: 0.57 0.01 0.04 0.06 0.02 0.03 0.01
5.8: 0.64 0.01 0.04 0.07 0.02 0.05 0.01
6.0: 0.59 0.01 0.04 0.06 0.01 0.04 0.01
6.2: 0.54 0.01 0.03 0.06 0.01 0.04 0.01
6.4: 0.43 0.01 0.02 0.05 0.01 0.03 0.01
6.6: 0.50 0.01 0.02 0.06 0.01 0.03 0.01
6.8: 0.58 0.01 0.02 0.08 0.01 0.03 0.01
7.0: 0.62 0.01 0.02 0.09 0.01 0.03 0.01
7.2: 0.54 0.01 0.01 0.08 0.01 0.03 0.01
7.4: 0.61 0.01 0.01 0.09 0.01 0.03 0.01
7.6: 0.61 0.01 0.01 0.08 0.01 0.03 0.01
7.8: 0.82 0.02 0.01 0.10 0.02 0.04 0.01
8.0: 0.68 0.02 0.01 0.08 0.02 0.04 0.01
8.2: 0.56 0.02 0.01 0.06 0.01 0.03 0.00
8.4: 0.76 0.02 0.01 0.08 0.02 0.04 0.01
8.6: 0.62 0.02 0.01 0.06 0.02 0.03 0.01
8.8: 0.74 0.02 0.01 0.08 0.02 0.04 0.01
9.0: 0.70 0.02 0.01 0.07 0.02 0.04 0.00
9.2: 0.72 0.02 0.01 0.07 0.02 0.04 0.00
9.4: 0.73 0.02 0.01 0.07 0.02 0.04 0.01
9.6: 0.71 0.01 0.01 0.06 0.02 0.04 0.01
9.8: 0.64 0.01 0.01 0.06 0.01 0.03 0.00
10.0: 0.63 0.01 0.01 0.05 0.02 0.03 0.00

F3-12, an ordering of polymorph F3, has 28 atoms in the cell that was calculated.
The relaxation didn't finish. Its last structure:
P1; a 7.499, b 7.500, c 13.720, α 87.3, β 87.3, γ 62.9
Zn 0.153 0.735 0.039
Zn 0.165 0.248 0.622
Zn 0.951 0.534 0.364
Zn 0.406 0.473 0.798
Zn 0.894 0.475 0.877
Zn 0.645 0.227 0.032
Zn 0.666 0.747 0.622
Zn 0.447 0.030 0.366
Zn 0.892 0.986 0.798
Zn 0.400 0.980 0.876
Sb 0.968 0.046 0.413
Sb 0.463 0.551 0.413
Se 0.871 0.453 0.530
Se 0.084 0.664 0.879
Se 0.122 0.205 0.285
Se 0.089 0.170 0.790
Se 0.369 0.951 0.532
Se 0.622 0.705 0.286
Se 0.589 0.670 0.790
Se 0.631 0.214 0.312
S 0.131 0.714 0.323
S 0.583 0.163 0.878
Cl 0.339 0.420 0.110
Cl 0.352 0.423 0.641
Cl 0.823 0.405 0.035
Cl 0.838 0.920 0.110
Cl 0.841 0.934 0.641
Cl 0.331 0.913 0.036
Zn has 4 Se/S/Cl at 2.28–2.48 Å; Sb has 3 Se/S at 2.57–2.67 Å.
By those neighbours, the Zn polyhedra share corners with one another and form sheets; the Sb polyhedra share corners with one another and form chains. All the bonds between cations and anions together form sheets.
Volume 24.50 Å³/atom. Energy +8.4 meV/atom above DFT's lowest, where the learned potential had +8.4 above its own lowest of these.
On the final k-mesh, 4×4×2, the largest force is 0.092 eV/Å.
The gap is 1.88 eV, and direct.
The valence top lies at Y, and is 60% Se p, 8% Sb s, 8% S p, 7% Cl p and 7% Zn d. Its inverse masses along x, y and z are -0.73, -1.63 and 1.21 per electron mass.
The conduction bottom lies at Y, and is 47% Sb p, 13% Zn s, 13% Se s, 10% Se p and 4% S s. Its inverse masses along x, y and z are 2.98, 4.89 and 0.67 per electron mass.
The relaxation and the bands in r²SCAN+rVV10 took 3164 s on 16 CPU cores (AMD EPYC), not counting earlier runs of it.
In our DFT code, on that code's own k-mesh, r²SCAN without rVV10 gives a gap of 1.90 eV and the hybrid with 18.9% exact exchange 2.88 eV. That share is 1/ε∞, with ε∞ = 5.29 from r²SCAN's linear response for F3-1. Adding the shift gives 2.86 eV.

F3-2, an ordering of polymorph F3, has 28 atoms in the cell that was calculated.
Its relaxation, from the learned potential's structure, with the volume in Å³/atom, the pressure in GPa, the largest force in eV/Å and the energy in meV/atom above the last step's:
24.581 +0.12 0.144 +8.73
25.075 -0.37 0.134 +9.32
24.610 +0.08 0.027 +8.22
24.610 -0.05 0.098 +0.25
25.105 -0.61 0.081 +1.02
24.585 +0.06 0.303 +1.00
24.654 +0.03 0.058 +0.05
24.662 +0.08 0.013 0.00
Relaxed:
P1; a 7.492, b 7.495, c 13.871, α 86.7, β 86.7, γ 62.7
Zn 0.144 0.725 0.027
Zn 0.171 0.252 0.624
Zn 0.947 0.532 0.374
Zn 0.399 0.495 0.797
Zn 0.892 0.487 0.871
Zn 0.650 0.233 0.034
Zn 0.663 0.744 0.631
Zn 0.451 0.028 0.373
Zn 0.908 0.976 0.796
Zn 0.400 0.969 0.872
Sb 0.966 0.048 0.416
Sb 0.466 0.547 0.413
Se 0.869 0.452 0.539
Se 0.125 0.207 0.294
Se 0.091 0.173 0.790
Se 0.131 0.714 0.314
Se 0.372 0.951 0.538
Se 0.583 0.166 0.876
Se 0.626 0.707 0.291
Se 0.633 0.213 0.313
S 0.083 0.664 0.874
S 0.589 0.671 0.792
Cl 0.334 0.418 0.105
Cl 0.348 0.439 0.642
Cl 0.825 0.416 0.030
Cl 0.839 0.918 0.105
Cl 0.849 0.922 0.643
Cl 0.327 0.899 0.029
Zn has 4 Se/S/Cl at 2.28–2.47 Å; Sb has 3 Se at 2.57–2.67 Å.
By those neighbours, the Zn polyhedra share corners with one another and form sheets; the Sb polyhedra share corners with one another and form chains. All the bonds between cations and anions together form sheets.

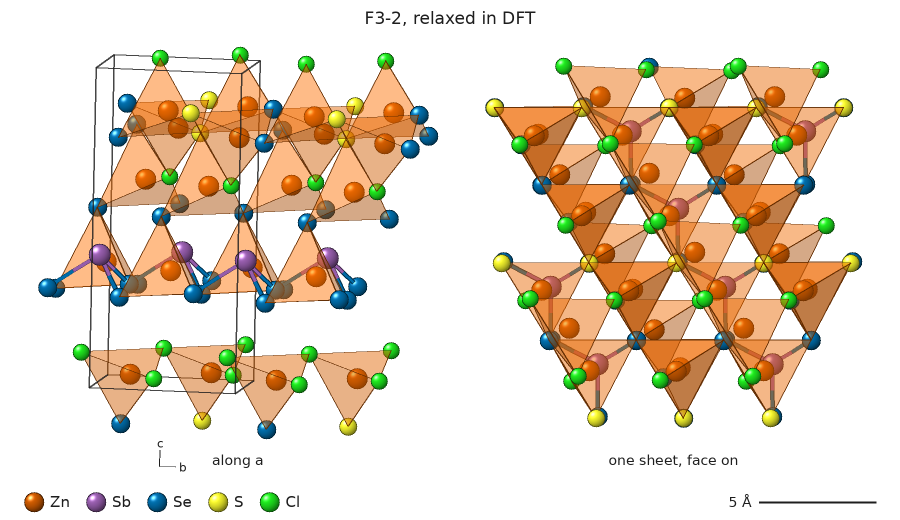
F3-2, relaxed in DFT, seen along a (left) and as one sheet, face on (right), with its conventional cell outlined. Polyhedra are drawn round Zn.

Volume 24.66 Å³/atom. Energy +1.6 meV/atom above DFT's lowest, where the learned potential had +2.4 above its own lowest of these.
On the final k-mesh, 4×4×2, the largest force is 0.012 eV/Å.
The gap is 1.92 eV, and direct to within rounding.
The valence top lies at X, and is 73% Se p, 7% Zn d, 4% Cl p, 4% Sb s and 4% Sb p. Its inverse masses along x, y and z are 0.25, -0.87 and 0.78 per electron mass.
The conduction bottom lies at X, and is 42% Sb p, 16% Se s, 14% Zn s, 12% Se p and 4% Sb s. Its inverse masses along x, y and z are 3.37, 5.28 and 0.90 per electron mass.
The relaxation and the bands in r²SCAN+rVV10 took 12266 s on 16 CPU cores (AMD EPYC).
In our DFT code, on that code's own k-mesh, r²SCAN without rVV10 gives a gap of 1.95 eV and the hybrid with 18.9% exact exchange 2.96 eV. That share is 1/ε∞, with ε∞ = 5.29 from r²SCAN's linear response for F3-1. Adding the shift gives 2.93 eV.
The bands nearest the valence top, in eV from it:
Γ: -0.99 -0.94 -0.90 -0.81 -0.58 -0.27 -0.16 -0.04 1.99 2.59 2.62 3.04 3.07 3.19 3.31 3.47
X: -1.01 -0.94 -0.90 -0.78 -0.57 -0.23 -0.17 0.00 1.92 2.61 2.69 3.00 3.17 3.21 3.31 3.42
Y: -1.37 -1.23 -1.09 -1.03 -0.68 -0.65 -0.46 -0.43 2.59 2.60 3.24 3.24 3.77 3.83 3.91 4.02
Z: -1.41 -1.36 -1.09 -1.04 -0.69 -0.65 -0.46 -0.42 2.58 2.60 3.22 3.25 3.81 3.83 3.93 3.96
R: -1.37 -1.32 -1.22 -1.12 -1.00 -0.73 -0.34 -0.25 2.05 2.81 3.04 3.37 3.57 3.60 3.71 3.85
T: -1.38 -1.30 -1.20 -1.12 -1.01 -0.62 -0.34 -0.28 2.01 2.75 3.01 3.27 3.56 3.61 3.68 3.99
U: -1.37 -1.34 -1.07 -1.01 -0.68 -0.65 -0.49 -0.45 2.58 2.60 3.20 3.23 3.75 3.77 3.95 3.98
V: -1.32 -1.23 -1.06 -1.01 -0.67 -0.65 -0.48 -0.46 2.58 2.59 3.22 3.22 3.70 3.80 3.92 4.02
0.5 of the way from Γ to X: -1.00 -0.94 -0.90 -0.80 -0.58 -0.24 -0.17 -0.03 1.96 2.60 2.66 3.02 3.10 3.20 3.31 3.46
0.5 of the way from Y to Γ: -1.25 -1.12 -0.97 -0.94 -0.78 -0.70 -0.31 -0.08 2.61 2.71 2.77 3.18 3.24 3.45 3.49 3.87
0.5 of the way from Γ to Z: -1.25 -1.15 -1.00 -0.94 -0.78 -0.70 -0.31 -0.08 2.60 2.71 2.77 3.17 3.24 3.45 3.49 3.85
0.5 of the way from R to Γ: -1.24 -1.13 -1.11 -0.90 -0.76 -0.62 -0.27 -0.15 2.08 2.85 2.92 3.07 3.34 3.45 3.56 3.63
0.5 of the way from Γ to T: -1.23 -1.13 -1.10 -0.91 -0.77 -0.57 -0.26 -0.19 2.08 2.83 2.90 3.00 3.34 3.44 3.57 3.65
0.5 of the way from U to Γ: -1.36 -1.15 -0.99 -0.94 -0.78 -0.69 -0.31 -0.08 2.62 2.71 2.87 3.11 3.18 3.46 3.47 3.83
0.5 of the way from Γ to V: -1.39 -1.09 -0.97 -0.94 -0.78 -0.69 -0.30 -0.08 2.62 2.71 2.86 3.12 3.18 3.45 3.47 3.84
The density of states per eV and atom, smeared by 0.1 eV, against the energy in eV from the valence top. An orbital's share counts only what lies in the atoms' spheres. Energies with no states are left out. Columns: total, Cl p, Zn s, Zn p, Zn d, Se p, Sb p.
-7.4: 0.01 0.00 0.00 0.00 0.01 0.00 0.00
-7.2: 0.66 0.03 0.00 0.00 0.55 0.00 0.00
-7.0: 2.62 0.06 0.02 0.01 2.20 0.02 0.00
-6.8: 3.18 0.05 0.02 0.01 2.78 0.04 0.00
-6.6: 4.22 0.03 0.02 0.00 3.88 0.04 0.00
-6.4: 3.62 0.01 0.01 0.00 3.33 0.05 0.00
-6.2: 2.87 0.01 0.01 0.00 2.65 0.03 0.00
-6.0: 0.68 0.01 0.01 0.00 0.61 0.01 0.00
-5.8: 0.15 0.02 0.02 0.00 0.04 0.00 0.00
-5.6: 0.23 0.03 0.04 0.00 0.04 0.01 0.00
-5.4: 0.38 0.04 0.07 0.00 0.06 0.03 0.00
-5.2: 0.64 0.07 0.10 0.01 0.10 0.05 0.00
-5.0: 0.47 0.04 0.07 0.01 0.06 0.05 0.01
-4.8: 0.35 0.03 0.05 0.01 0.04 0.04 0.01
-4.6: 0.33 0.03 0.04 0.01 0.05 0.04 0.01
-4.4: 0.26 0.02 0.02 0.01 0.03 0.03 0.01
-4.2: 0.54 0.07 0.04 0.02 0.05 0.06 0.01
-4.0: 0.62 0.10 0.02 0.03 0.05 0.06 0.02
-3.8: 0.73 0.11 0.03 0.03 0.05 0.08 0.02
-3.6: 0.72 0.12 0.02 0.03 0.05 0.09 0.02
-3.4: 0.82 0.15 0.02 0.04 0.06 0.09 0.02
-3.2: 0.88 0.17 0.01 0.04 0.06 0.09 0.03
-3.0: 0.86 0.17 0.01 0.03 0.06 0.10 0.03
-2.8: 0.87 0.17 0.01 0.03 0.05 0.10 0.03
-2.6: 0.95 0.21 0.01 0.03 0.06 0.10 0.02
-2.4: 1.00 0.21 0.01 0.04 0.06 0.12 0.02
-2.2: 0.86 0.13 0.01 0.04 0.06 0.14 0.02
-2.0: 0.78 0.08 0.01 0.04 0.06 0.15 0.01
-1.8: 0.67 0.06 0.01 0.04 0.05 0.17 0.01
-1.6: 0.76 0.06 0.01 0.04 0.05 0.22 0.02
-1.4: 0.75 0.05 0.01 0.04 0.05 0.25 0.02
-1.2: 0.57 0.03 0.00 0.03 0.04 0.21 0.01
-1.0: 0.47 0.01 0.00 0.02 0.03 0.19 0.01
-0.8: 0.49 0.01 0.00 0.02 0.03 0.21 0.01
-0.6: 0.35 0.01 0.00 0.01 0.02 0.15 0.01
-0.4: 0.26 0.00 0.00 0.01 0.01 0.11 0.01
-0.2: 0.27 0.01 0.00 0.01 0.01 0.12 0.01
0.0: 0.11 0.00 0.00 0.00 0.00 0.05 0.00
1.8: 0.01 0.00 0.00 0.00 0.00 0.00 0.00
2.0: 0.06 0.00 0.00 0.00 0.00 0.01 0.01
2.2: 0.03 0.00 0.00 0.00 0.00 0.00 0.01
2.4: 0.03 0.00 0.00 0.00 0.00 0.00 0.01
2.6: 0.33 0.00 0.01 0.01 0.00 0.05 0.07
2.8: 0.37 0.00 0.01 0.01 0.00 0.06 0.09
3.0: 0.35 0.00 0.02 0.00 0.00 0.06 0.08
3.2: 0.36 0.01 0.03 0.01 0.00 0.06 0.07
3.4: 0.29 0.01 0.03 0.01 0.00 0.04 0.05
3.6: 0.33 0.01 0.04 0.01 0.00 0.04 0.05
3.8: 0.53 0.01 0.09 0.02 0.01 0.05 0.04
4.0: 0.54 0.02 0.11 0.02 0.01 0.05 0.03
4.2: 0.39 0.01 0.08 0.02 0.01 0.03 0.01
4.4: 0.49 0.01 0.11 0.02 0.01 0.04 0.01
4.6: 0.47 0.02 0.10 0.02 0.01 0.04 0.01
4.8: 0.59 0.02 0.11 0.03 0.01 0.05 0.02
5.0: 0.49 0.02 0.08 0.03 0.01 0.04 0.01
5.2: 0.26 0.01 0.04 0.02 0.01 0.02 0.00
5.4: 0.47 0.01 0.04 0.04 0.01 0.03 0.01
5.6: 0.52 0.01 0.04 0.05 0.01 0.03 0.01
5.8: 0.52 0.01 0.04 0.06 0.01 0.03 0.01
6.0: 0.54 0.01 0.03 0.06 0.01 0.03 0.01
6.2: 0.55 0.01 0.03 0.06 0.01 0.03 0.01
6.4: 0.53 0.01 0.03 0.06 0.01 0.04 0.01
6.6: 0.50 0.01 0.02 0.06 0.01 0.03 0.01
6.8: 0.60 0.01 0.02 0.09 0.01 0.03 0.01
7.0: 0.53 0.01 0.01 0.08 0.01 0.03 0.01
7.2: 0.57 0.01 0.01 0.08 0.01 0.03 0.01

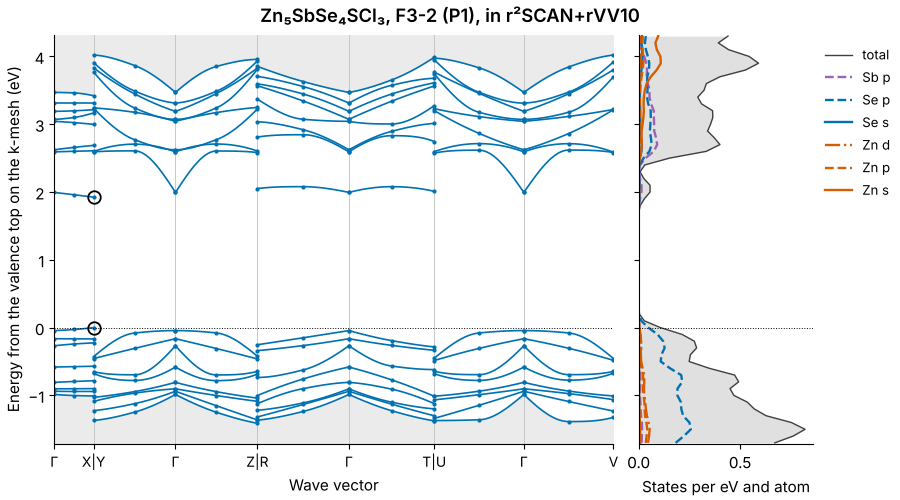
Bands and density of states of F3-2, in its cell of 28 atoms. The gap is 1.92 eV and direct. The valence top lies at X with most weight on Se p, and the conduction bottom at X with most on Sb p. Dots are calculated levels and lines join them in order of energy; only 16 bands round the valence top were kept, and any others lie in the grey areas. Rings mark the band edges.

F3-6, an ordering of polymorph F3, has 28 atoms in the cell that was calculated.
Relaxed:
P1; a 7.534, b 7.536, c 13.831, α 87.0, β 86.9, γ 62.2
Zn 0.148 0.729 0.033
Zn 0.160 0.258 0.620
Zn 0.947 0.532 0.380
Zn 0.406 0.487 0.792
Zn 0.883 0.479 0.871
Zn 0.646 0.229 0.034
Zn 0.668 0.734 0.626
Zn 0.451 0.030 0.373
Zn 0.900 0.982 0.791
Zn 0.398 0.965 0.868
Sb 0.968 0.053 0.419
Sb 0.471 0.550 0.416
Se 0.081 0.661 0.875
Se 0.124 0.212 0.295
Se 0.086 0.171 0.785
Se 0.130 0.715 0.321
Se 0.371 0.951 0.538
Se 0.579 0.163 0.875
Se 0.630 0.706 0.293
Se 0.634 0.214 0.316
S 0.874 0.459 0.538
S 0.588 0.667 0.787
Cl 0.336 0.420 0.110
Cl 0.347 0.432 0.638
Cl 0.819 0.411 0.030
Cl 0.840 0.921 0.110
Cl 0.843 0.922 0.639
Cl 0.329 0.902 0.027
Zn has 4 Se/S/Cl at 2.28–2.47 Å; Sb has 3 Se at 2.57–2.68 Å.
By those neighbours, the Zn polyhedra share corners with one another and form sheets; the Sb polyhedra share corners with one another and form chains. All the bonds between cations and anions together form sheets.
Volume 24.75 Å³/atom. Energy +5.1 meV/atom above DFT's lowest, where the learned potential had +5.6 above its own lowest of these.
On the final k-mesh, 4×4×2, the largest force is 0.014 eV/Å.
The gap is 1.95 eV, and direct to within rounding.
The valence top lies at X, and is 68% Se p, 7% Zn d, 6% Cl p, 6% Sb s and 4% Sb p. Its inverse masses along x, y and z are -0.10, -0.73 and 1.05 per electron mass.
The conduction bottom lies at X, and is 44% Sb p, 15% Se s, 13% Zn s, 11% Se p and 4% Sb s. Its inverse masses along x, y and z are 3.41, 5.23 and 0.86 per electron mass.
The relaxation and the bands in r²SCAN+rVV10 took 11051 s on 16 CPU cores (AMD EPYC).
In our DFT code, on that code's own k-mesh, r²SCAN without rVV10 gives a gap of 1.98 eV and the hybrid with 18.9% exact exchange 2.97 eV. That share is 1/ε∞, with ε∞ = 5.29 from r²SCAN's linear response for F3-1. Adding the shift gives 2.95 eV.

S1198, an ordered state, has 56 atoms in the cell that was calculated.
Relaxed:
P1; a 7.699, b 7.856, c 27.468, α 90.7, β 94.0, γ 118.2
Zn 0.634 0.764 0.251
Zn 0.418 0.696 0.003
Zn 0.401 0.150 0.016
Zn 0.122 0.018 0.126
Zn 0.596 0.507 0.122
Zn 0.631 0.757 0.768
Zn 0.406 0.670 0.531
Zn 0.377 0.110 0.522
Zn 0.609 0.989 0.641
Zn 0.595 0.504 0.640
Zn 0.142 0.774 0.251
Zn 0.918 0.697 0.003
Zn 0.901 0.151 0.016
Zn 0.622 0.017 0.126
Zn 0.096 0.508 0.123
Zn 0.132 0.759 0.768
Zn 0.894 0.670 0.529
Zn 0.891 0.138 0.524
Zn 0.105 0.987 0.641
Zn 0.098 0.513 0.641
Sb 0.220 0.322 0.400
Sb 0.126 0.165 0.898
Sb 0.656 0.268 0.399
Sb 0.627 0.165 0.898
Se 0.284 0.033 0.385
Se 0.710 0.816 0.493
Se 0.230 0.318 0.497
Se 0.425 0.683 0.094
Se 0.465 0.368 0.863
Se 0.433 0.162 0.612
Se 0.733 0.847 0.969
Se 0.234 0.337 0.987
Se 0.582 0.550 0.385
Se 0.198 0.784 0.492
Se 0.712 0.314 0.496
Se 0.926 0.683 0.094
Se 0.966 0.369 0.863
Se 0.939 0.172 0.614
Se 0.232 0.846 0.969
Se 0.734 0.337 0.987
S 0.442 0.176 0.101
S 0.419 0.665 0.616
S 0.942 0.177 0.101
S 0.914 0.663 0.615
Cl 0.403 0.774 0.300
Cl 0.186 0.037 0.210
Cl 0.563 0.494 0.206
Cl 0.400 0.770 0.817
Cl 0.177 0.017 0.725
Cl 0.567 0.485 0.724
Cl 0.902 0.773 0.299
Cl 0.683 0.030 0.210
Cl 0.068 0.501 0.207
Cl 0.899 0.769 0.817
Cl 0.680 0.018 0.725
Cl 0.067 0.489 0.724
Zn has 4 Se/S/Cl at 2.25–2.58 Å; Sb has 3 Se at 2.57–2.67 Å.
By those neighbours, the Zn polyhedra share corners with one another and form sheets; the Sb polyhedra share corners and edges with one another and form isolated groups and chains. All the bonds between cations and anions together form sheets.
Volume 26.05 Å³/atom. Energy +39.0 meV/atom above DFT's lowest, where the learned potential had +39.0 above its own lowest of these.
On the final k-mesh, 4×4×1, the largest force is 0.055 eV/Å.
The gap is 1.44 eV, and the smallest direct one 1.67 eV.
The valence top lies at k = (0.000, 0.000, 0.000) in the calculated cell's axes, and is 76% Se p, 13% Zn d and 8% Zn p. Its inverse masses along x, y and z are 4.09, 1.11 and 0.00 per electron mass.
The conduction bottom lies at k = (0.000, 0.500, 0.000) in the calculated cell's axes, and is 50% Sb p, 24% Se p, 8% Se s, 5% Sb d and 3% Zn s. Its inverse masses along x, y and z are 1.42, 0.65 and -0.02 per electron mass.
The relaxation and the bands in r²SCAN+rVV10 took 18277 s on 16 CPU cores (Intel(R) Xeon(R) Processor).
In our DFT code, on that code's own k-mesh, r²SCAN without rVV10 gives a gap of 1.55 eV and the hybrid with 18.9% exact exchange 2.61 eV. That share is 1/ε∞, with ε∞ = 5.29 from r²SCAN's linear response for F3-1, since this one's own ε∞ wasn't calculated. Adding the shift gives 2.51 eV.

S318, an ordered state, has 28 atoms in the cell that was calculated.
Its relaxation, from the learned potential's structure, with the volume in Å³/atom, the pressure in GPa, the largest force in eV/Å and the energy in meV/atom above the last step's:
24.787 +0.13 0.109 +14.46
25.286 -0.38 0.109 +15.15
24.702 +0.11 0.024 +13.08
24.688 +0.04 0.013 +13.05
24.688 -0.01 0.127 +1.32
25.184 -0.51 0.128 +1.90
24.757 +0.03 0.049 +0.03
24.734 +0.07 0.013 0.00
Relaxed:
Cm; a 55.594, b 3.902, c 6.389, α 90.0, β 91.9, γ 90.0
Zn 2a 0.458 0.500 0.230
Zn 2a 0.310 0.000 0.569
Zn 2a 0.373 0.500 0.560
Zn 2a 0.266 0.000 0.069
Zn 2a 0.247 0.500 0.547
Zn 2a 0.210 0.500 0.024
Zn 2a 0.057 0.500 0.775
Zn 2a 0.014 0.500 0.276
Zn 2a 0.495 0.500 0.755
Zn 2a 0.120 0.000 0.762
Sb 2a 0.362 0.000 0.016
Sb 2a 0.111 0.500 0.223
Se 2a 0.332 0.500 0.681
Se 2a 0.393 0.000 0.724
Se 2a 0.268 0.000 0.688
Se 2a 0.388 0.500 0.205
Se 2a 0.079 0.000 0.891
Se 2a 0.136 0.000 0.414
Se 2a 0.016 0.500 0.895
Se 2a 0.140 0.500 0.920
S 2a 0.248 0.500 0.182
S 2a 0.496 0.500 0.389
Cl 2a 0.440 0.000 0.342
Cl 2a 0.305 0.000 0.202
Cl 2a 0.456 0.500 0.872
Cl 2a 0.192 0.000 0.136
Cl 2a 0.053 0.500 0.408
Cl 2a 0.208 0.500 0.666
Zn has 4 Se/S/Cl at 2.28–2.46 Å; Sb has 3 Se at 2.57–2.67 Å.
By those neighbours, the Zn polyhedra share corners with one another and form sheets; the Sb polyhedra share corners with one another and form chains. All the bonds between cations and anions together form sheets.

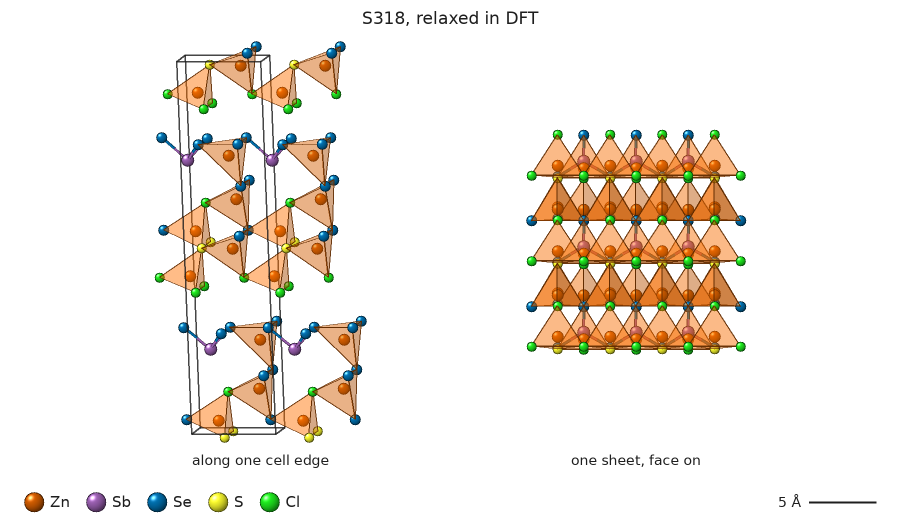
S318, relaxed in DFT, seen along one cell edge (left) and as one sheet, face on (right), with its smallest cell outlined. Polyhedra are drawn round Zn where four to nine neighbours enclose it.

Volume 24.73 Å³/atom. Energy +2.2 meV/atom above DFT's lowest, where the learned potential had +3.0 above its own lowest of these.
On the final k-mesh, 6×4×1, the largest force is 0.015 eV/Å.
The gap is 1.79 eV, and direct.
The valence top lies at Γ, and is 76% Se p, 8% Zn d and 4% Zn p. Its inverse masses along x, y and z are 0.10, -1.77 and 1.54 per electron mass.
The conduction bottom lies at Γ, and is 45% Sb p, 16% Se s, 14% Se p, 10% Zn s and 4% Se d. Its inverse masses along x, y and z are 0.00, 6.40 and 2.03 per electron mass.
The relaxation and the bands in r²SCAN+rVV10 took 8027 s on 16 CPU cores (Intel(R) Xeon(R) Processor).
In our DFT code, on that code's own k-mesh, r²SCAN without rVV10 gives a gap of 1.82 eV and the hybrid with 18.9% exact exchange 2.83 eV. That share is 1/ε∞, with ε∞ = 5.29 from r²SCAN's linear response for F3-1, since this one's own ε∞ wasn't calculated. Adding the shift gives 2.79 eV.
The bands nearest the valence top, in eV from it:
Γ: -0.61 -0.49 -0.39 -0.27 -0.23 -0.14 -0.14 0.00 1.79 1.98 2.60 2.71 2.94 3.17 3.17 3.32
C: -1.73 -1.61 -1.59 -1.46 -1.35 -1.25 -1.20 -1.10 2.55 2.78 2.92 3.05 3.92 4.06 4.14 4.24
C_2: -1.73 -1.61 -1.59 -1.46 -1.35 -1.25 -1.20 -1.10 2.55 2.78 2.92 3.05 3.92 4.06 4.14 4.24
Y_2: -0.61 -0.49 -0.39 -0.27 -0.24 -0.14 -0.14 0.00 1.79 1.98 2.60 2.70 2.96 3.11 3.17 3.32
M_2: -1.02 -0.88 -0.69 -0.62 -0.43 -0.42 -0.30 -0.27 1.86 2.04 3.30 3.35 3.45 3.52 3.56 3.57
D: -1.80 -1.65 -1.32 -1.27 -1.09 -0.91 -0.89 -0.78 2.51 2.64 2.75 3.04 3.06 3.20 3.69 3.81
D_2: -1.80 -1.65 -1.32 -1.27 -1.09 -0.91 -0.89 -0.78 2.51 2.64 2.75 3.04 3.06 3.20 3.69 3.81
A: -1.02 -0.88 -0.71 -0.60 -0.43 -0.42 -0.30 -0.27 1.85 2.04 3.28 3.36 3.45 3.52 3.57 3.57
L_2: -1.80 -1.65 -1.32 -1.27 -1.09 -0.91 -0.89 -0.78 2.51 2.64 2.75 3.04 3.06 3.20 3.69 3.81
V_2: -1.73 -1.61 -1.59 -1.46 -1.35 -1.25 -1.20 -1.10 2.55 2.78 2.92 3.05 3.92 4.06 4.14 4.24
0.5 of the way from Γ to C: -1.37 -1.31 -1.27 -1.16 -0.77 -0.67 -0.48 -0.35 2.63 2.86 2.92 3.03 3.68 3.77 3.84 3.90
0.5 of the way from C_2 to Y_2: -1.38 -1.30 -1.27 -1.16 -0.76 -0.66 -0.47 -0.34 2.63 2.86 2.92 3.03 3.67 3.76 3.83 3.88
0.5 of the way from Y_2 to Γ: -0.61 -0.49 -0.39 -0.27 -0.23 -0.14 -0.14 0.00 1.79 1.98 2.60 2.71 2.95 3.14 3.17 3.32
0.5 of the way from Γ to M_2: -0.81 -0.67 -0.63 -0.55 -0.35 -0.35 -0.23 -0.15 1.93 2.10 2.94 3.08 3.31 3.32 3.37 3.45
0.5 of the way from M_2 to D: -1.45 -1.38 -1.27 -1.14 -0.88 -0.78 -0.50 -0.37 2.49 2.71 3.12 3.23 3.61 3.80 4.21 4.30
0.5 of the way from D_2 to A: -1.45 -1.39 -1.27 -1.14 -0.88 -0.79 -0.51 -0.37 2.49 2.71 3.12 3.24 3.61 3.80 4.21 4.30
0.5 of the way from A to Γ: -0.81 -0.67 -0.63 -0.55 -0.35 -0.34 -0.23 -0.16 1.93 2.10 2.95 3.07 3.31 3.32 3.37 3.45
0.5 of the way from L_2 to Γ: -1.41 -1.36 -1.16 -1.01 -0.75 -0.64 -0.56 -0.44 2.36 2.60 3.12 3.23 3.68 3.80 3.91 3.99
0.5 of the way from Γ to V_2: -1.37 -1.30 -1.27 -1.16 -0.77 -0.66 -0.47 -0.35 2.63 2.86 2.92 3.03 3.67 3.76 3.84 3.89
The density of states per eV and atom, smeared by 0.1 eV, against the energy in eV from the valence top. An orbital's share counts only what lies in the atoms' spheres. Energies with no states are left out. Columns: total, Cl p, Zn s, Zn p, Zn d, Se p, Sb p.
-7.4: 0.03 0.00 0.00 0.00 0.02 0.00 0.00
-7.2: 0.82 0.03 0.01 0.00 0.68 0.00 0.00
-7.0: 2.51 0.06 0.02 0.01 2.11 0.01 0.00
-6.8: 3.14 0.05 0.02 0.01 2.75 0.04 0.00
-6.6: 4.30 0.03 0.02 0.00 3.93 0.05 0.00
-6.4: 3.95 0.01 0.01 0.00 3.64 0.05 0.00
-6.2: 2.57 0.01 0.01 0.00 2.38 0.02 0.00
-6.0: 0.56 0.01 0.01 0.00 0.49 0.01 0.00
-5.8: 0.14 0.02 0.02 0.00 0.04 0.00 0.00
-5.6: 0.28 0.03 0.05 0.00 0.05 0.01 0.00
-5.4: 0.33 0.03 0.06 0.00 0.06 0.02 0.00
-5.2: 0.61 0.06 0.10 0.01 0.09 0.05 0.00
-5.0: 0.51 0.04 0.08 0.01 0.07 0.06 0.01
-4.8: 0.40 0.03 0.06 0.01 0.05 0.05 0.01
-4.6: 0.22 0.02 0.03 0.00 0.03 0.03 0.01
-4.4: 0.36 0.04 0.03 0.01 0.04 0.04 0.01
-4.2: 0.52 0.06 0.04 0.02 0.05 0.06 0.01
-4.0: 0.60 0.10 0.02 0.03 0.04 0.06 0.02
-3.8: 0.78 0.12 0.03 0.03 0.06 0.09 0.02
-3.6: 0.68 0.11 0.02 0.03 0.05 0.08 0.02
-3.4: 0.85 0.15 0.02 0.04 0.06 0.10 0.03
-3.2: 0.93 0.18 0.01 0.04 0.07 0.10 0.03
-3.0: 0.84 0.17 0.01 0.03 0.05 0.09 0.02
-2.8: 0.79 0.16 0.01 0.03 0.05 0.09 0.02
-2.6: 0.92 0.20 0.01 0.03 0.06 0.11 0.02
-2.4: 1.05 0.22 0.01 0.04 0.07 0.13 0.03
-2.2: 0.82 0.14 0.01 0.03 0.06 0.12 0.02
-2.0: 0.76 0.08 0.01 0.04 0.05 0.16 0.01
-1.8: 0.85 0.07 0.01 0.05 0.06 0.21 0.01
-1.6: 0.76 0.06 0.01 0.04 0.05 0.21 0.01
-1.4: 0.65 0.04 0.00 0.03 0.04 0.21 0.01
-1.2: 0.57 0.02 0.00 0.03 0.04 0.21 0.01
-1.0: 0.53 0.01 0.00 0.03 0.03 0.23 0.01
-0.8: 0.39 0.01 0.00 0.02 0.02 0.17 0.01
-0.6: 0.32 0.01 0.00 0.01 0.02 0.15 0.01
-0.4: 0.32 0.01 0.00 0.01 0.02 0.14 0.01
-0.2: 0.26 0.01 0.00 0.01 0.01 0.12 0.01
0.0: 0.06 0.00 0.00 0.00 0.00 0.03 0.00
1.8: 0.04 0.00 0.00 0.00 0.00 0.00 0.01
2.0: 0.06 0.00 0.00 0.00 0.00 0.01 0.02
2.2: 0.03 0.00 0.00 0.00 0.00 0.00 0.01
2.4: 0.12 0.00 0.00 0.00 0.00 0.02 0.03
2.6: 0.26 0.00 0.01 0.00 0.00 0.04 0.06
2.8: 0.39 0.00 0.01 0.01 0.00 0.07 0.09
3.0: 0.41 0.00 0.02 0.01 0.00 0.07 0.09
3.2: 0.28 0.00 0.02 0.00 0.00 0.05 0.06
3.4: 0.30 0.00 0.03 0.01 0.00 0.04 0.05
3.6: 0.44 0.01 0.06 0.01 0.01 0.05 0.05
3.8: 0.40 0.01 0.07 0.01 0.01 0.04 0.03
4.0: 0.42 0.01 0.08 0.02 0.01 0.03 0.02
4.2: 0.53 0.02 0.12 0.02 0.01 0.04 0.01
4.4: 0.43 0.01 0.10 0.02 0.01 0.03 0.01
4.6: 0.55 0.02 0.11 0.03 0.01 0.05 0.01
4.8: 0.57 0.02 0.10 0.03 0.01 0.05 0.02
5.0: 0.46 0.02 0.08 0.03 0.01 0.04 0.01
5.2: 0.26 0.01 0.04 0.02 0.01 0.02 0.00
5.4: 0.39 0.01 0.04 0.04 0.01 0.03 0.01
5.6: 0.57 0.01 0.04 0.06 0.02 0.03 0.01
5.8: 0.62 0.01 0.04 0.07 0.02 0.04 0.01
6.0: 0.60 0.01 0.04 0.06 0.01 0.04 0.01
6.2: 0.49 0.01 0.03 0.05 0.01 0.03 0.01
6.4: 0.47 0.01 0.02 0.05 0.01 0.03 0.01
6.6: 0.49 0.01 0.02 0.06 0.01 0.03 0.01
6.8: 0.54 0.01 0.02 0.07 0.01 0.03 0.01

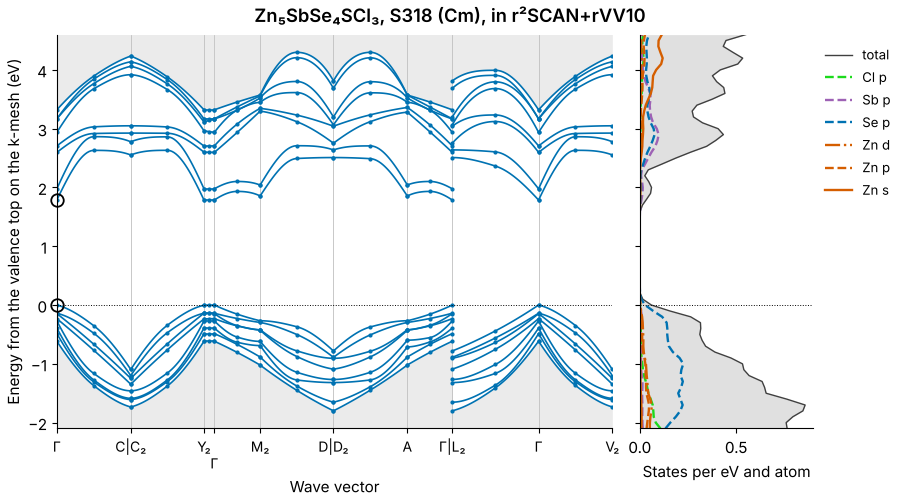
Bands and density of states of S318, in its cell of 28 atoms. The gap is 1.79 eV and direct. The valence top lies at Γ with most weight on Se p, and the conduction bottom at Γ with most on Sb p. Dots are calculated levels and lines join them in order of energy; only 16 bands round the valence top were kept, and any others lie in the grey areas. Rings mark the band edges.

S352, an ordered state, has 14 atoms in the cell that was calculated.
Its relaxation, from the learned potential's structure, with the volume in Å³/atom, the pressure in GPa, the largest force in eV/Å and the energy in meV/atom above the last step's:
24.906 +0.04 0.176 +0.54
25.406 -0.32 0.201 +1.54
24.943 -0.03 0.017 +0.02
24.879 +0.08 0.011 0.00
Relaxed:
P1; a 3.896, b 6.390, c 14.286, α 98.6, β 97.8, γ 90.0
Zn 0.536 0.158 0.033
Zn 0.841 0.544 0.637
Zn 0.216 0.431 0.387
Zn 0.924 0.114 0.809
Zn 0.465 0.624 0.886
Sb 0.736 0.908 0.426
Se 0.297 0.621 0.549
Se 0.677 0.564 0.307
Se 0.923 0.731 0.802
Se 0.185 0.054 0.325
S 0.462 0.258 0.883
Cl 0.072 0.296 0.107
Cl 0.848 0.184 0.655
Cl 0.541 0.803 0.041
Zn has 4 Se/S/Cl at 2.28–2.46 Å; Sb has 3 Se at 2.56–2.67 Å.
By those neighbours, the Zn polyhedra share corners with one another and form sheets; the Sb polyhedra share corners with one another and form chains. All the bonds between cations and anions together form sheets.

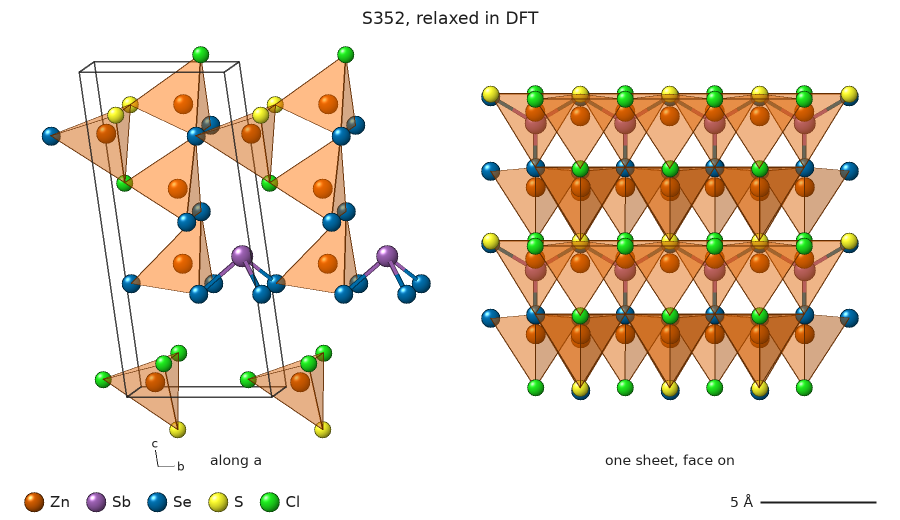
S352, relaxed in DFT, seen along a (left) and as one sheet, face on (right), with its conventional cell outlined. Polyhedra are drawn round Zn.

Volume 24.88 Å³/atom. Energy +3.2 meV/atom above DFT's lowest, where the learned potential had +4.2 above its own lowest of these.
On the final k-mesh, 6×4×2, the largest force is 0.013 eV/Å.
The gap is 1.93 eV, and direct.
The valence top lies at Z, and is 77% Se p, 8% Zn d and 4% Zn p. Its inverse masses along x, y and z are -1.19, 2.04 and 0.13 per electron mass.
The conduction bottom lies at Z, and is 44% Sb p, 16% Se s, 13% Se p, 11% Zn s and 4% Se d. Its inverse masses along x, y and z are 6.37, 2.16 and 0.55 per electron mass.
The relaxation and the bands in r²SCAN+rVV10 took 1577 s on 16 CPU cores (AMD EPYC).
In our DFT code, on that code's own k-mesh, r²SCAN without rVV10 gives a gap of 1.96 eV and the hybrid with 18.9% exact exchange 2.97 eV. That share is 1/ε∞, with ε∞ = 5.29 from r²SCAN's linear response for F3-1, since this one's own ε∞ wasn't calculated. Adding the shift gives 2.94 eV.
The bands nearest the valence top, in eV from it:
Γ: -1.72 -1.03 -0.95 -0.90 -0.50 -0.28 -0.12 -0.01 1.97 2.69 3.01 3.31 3.49 3.75 4.05 4.37
X: -1.68 -1.62 -1.44 -1.21 -0.88 -0.58 -0.33 -0.29 1.99 3.26 3.57 3.59 3.85 4.05 4.14 4.77
Y: -2.32 -2.15 -2.08 -1.89 -1.65 -1.47 -1.22 -1.09 2.63 3.05 4.01 4.27 4.64 4.68 4.89 5.12
Z: -1.58 -1.09 -0.98 -0.90 -0.48 -0.24 -0.13 0.00 1.93 2.61 3.21 3.31 3.54 3.61 4.05 4.41
R_2: -2.24 -2.09 -1.95 -1.82 -1.71 -1.21 -0.92 -0.78 2.70 2.91 3.14 3.79 3.98 4.19 4.63 4.83
T_2: -2.32 -2.15 -2.08 -1.89 -1.65 -1.47 -1.22 -1.09 2.63 3.05 4.01 4.27 4.64 4.68 4.89 5.12
U_2: -1.67 -1.63 -1.44 -1.20 -0.89 -0.64 -0.32 -0.28 2.01 3.38 3.57 3.68 3.74 3.92 4.11 4.79
V_2: -2.24 -2.09 -1.95 -1.82 -1.71 -1.21 -0.92 -0.78 2.70 2.91 3.14 3.78 3.98 4.19 4.63 4.84
0.25 of the way from Γ to X: -1.71 -1.20 -0.99 -0.93 -0.55 -0.36 -0.15 -0.11 2.04 2.78 3.10 3.35 3.55 3.75 4.08 4.41
0.5 of the way from Γ to X: -1.67 -1.50 -1.24 -1.03 -0.68 -0.52 -0.23 -0.22 2.08 2.98 3.41 3.45 3.60 3.77 4.14 4.67
0.75 of the way from Γ to X: -1.65 -1.64 -1.41 -1.15 -0.82 -0.57 -0.30 -0.27 2.02 3.18 3.54 3.56 3.76 3.96 4.12 4.76
0.25 of the way from Y to Γ: -2.39 -2.06 -1.92 -1.78 -1.47 -1.35 -1.12 -0.84 2.71 3.02 3.97 4.26 4.64 4.79 4.86 4.99
0.5 of the way from Y to Γ: -2.12 -1.81 -1.63 -1.46 -1.28 -1.16 -0.65 -0.36 2.75 3.01 3.85 3.89 4.58 4.80 4.93 4.98
0.75 of the way from Y to Γ: -1.76 -1.36 -1.21 -1.06 -0.84 -0.80 -0.28 -0.03 2.72 2.84 3.06 3.33 4.03 4.20 4.54 5.05
0.25 of the way from Γ to Z: -1.70 -1.03 -0.96 -0.90 -0.49 -0.28 -0.12 -0.01 1.97 2.68 3.02 3.31 3.51 3.73 4.05 4.37
0.5 of the way from Γ to Z: -1.63 -1.05 -0.97 -0.90 -0.49 -0.26 -0.13 0.00 1.95 2.66 3.07 3.31 3.54 3.69 4.04 4.39
0.75 of the way from Γ to Z: -1.59 -1.08 -0.98 -0.90 -0.48 -0.25 -0.13 0.00 1.94 2.62 3.16 3.31 3.56 3.63 4.05 4.41
0.25 of the way from R_2 to Γ: -2.27 -2.15 -1.82 -1.71 -1.50 -1.36 -0.92 -0.71 2.60 3.17 3.43 3.91 4.12 4.57 4.71 4.97
0.5 of the way from R_2 to Γ: -2.23 -1.81 -1.59 -1.45 -1.39 -1.03 -0.63 -0.45 2.52 3.23 3.85 3.94 4.47 4.64 4.86 4.99
0.75 of the way from R_2 to Γ: -1.72 -1.46 -1.29 -1.12 -0.94 -0.73 -0.27 -0.09 2.72 2.78 3.23 3.41 4.06 4.15 4.57 4.97
0.25 of the way from Γ to T_2: -1.76 -1.36 -1.21 -1.06 -0.84 -0.80 -0.28 -0.03 2.72 2.84 3.06 3.33 4.03 4.20 4.54 5.05
0.5 of the way from Γ to T_2: -2.12 -1.81 -1.63 -1.46 -1.28 -1.16 -0.65 -0.36 2.75 3.01 3.85 3.89 4.58 4.80 4.92 4.98
0.75 of the way from Γ to T_2: -2.39 -2.06 -1.92 -1.78 -1.48 -1.35 -1.12 -0.84 2.71 3.02 3.97 4.26 4.64 4.79 4.86 4.99
0.25 of the way from U_2 to Γ: -1.65 -1.64 -1.41 -1.14 -0.83 -0.64 -0.28 -0.26 2.03 3.32 3.54 3.56 3.68 3.85 4.14 4.78
0.5 of the way from U_2 to Γ: -1.68 -1.49 -1.23 -1.03 -0.68 -0.57 -0.21 -0.19 2.07 3.12 3.27 3.45 3.63 3.75 4.12 4.68
0.75 of the way from U_2 to Γ: -1.71 -1.20 -0.99 -0.93 -0.55 -0.37 -0.15 -0.10 2.03 2.84 3.05 3.35 3.54 3.76 4.06 4.42
0.25 of the way from Γ to V_2: -1.72 -1.46 -1.28 -1.12 -0.94 -0.73 -0.27 -0.09 2.72 2.78 3.23 3.41 4.06 4.15 4.57 4.97
0.5 of the way from Γ to V_2: -2.23 -1.81 -1.59 -1.45 -1.39 -1.02 -0.63 -0.45 2.52 3.23 3.85 3.94 4.47 4.64 4.86 4.99
0.75 of the way from Γ to V_2: -2.27 -2.15 -1.82 -1.71 -1.49 -1.36 -0.92 -0.71 2.60 3.17 3.43 3.91 4.12 4.57 4.71 4.97
The density of states per eV and atom, smeared by 0.1 eV, against the energy in eV from the valence top. An orbital's share counts only what lies in the atoms' spheres. Energies with no states are left out. Columns: total, Cl p, Zn s, Zn p, Zn d, Se p, Sb p.
-7.4: 0.01 0.00 0.00 0.00 0.00 0.00 0.00
-7.2: 0.53 0.02 0.00 0.00 0.44 0.00 0.00
-7.0: 2.45 0.06 0.02 0.01 2.04 0.01 0.00
-6.8: 2.90 0.05 0.02 0.01 2.52 0.04 0.00
-6.6: 4.10 0.03 0.02 0.00 3.75 0.05 0.00
-6.4: 3.72 0.02 0.01 0.00 3.41 0.05 0.00
-6.2: 3.18 0.01 0.01 0.00 2.94 0.03 0.00
-6.0: 0.96 0.00 0.01 0.00 0.87 0.01 0.00
-5.8: 0.15 0.02 0.02 0.00 0.05 0.00 0.00
-5.6: 0.27 0.03 0.04 0.00 0.05 0.01 0.00
-5.4: 0.28 0.03 0.05 0.00 0.05 0.02 0.00
-5.2: 0.62 0.07 0.10 0.01 0.10 0.04 0.00
-5.0: 0.48 0.04 0.07 0.01 0.07 0.05 0.01
-4.8: 0.46 0.04 0.07 0.01 0.06 0.06 0.01
-4.6: 0.22 0.01 0.03 0.00 0.03 0.03 0.01
-4.4: 0.28 0.03 0.03 0.01 0.04 0.03 0.01
-4.2: 0.54 0.06 0.04 0.02 0.06 0.06 0.02
-4.0: 0.52 0.08 0.02 0.02 0.04 0.05 0.02
-3.8: 0.81 0.13 0.03 0.04 0.06 0.09 0.02
-3.6: 0.71 0.11 0.02 0.03 0.05 0.08 0.02
-3.4: 0.76 0.13 0.02 0.03 0.05 0.09 0.02
-3.2: 0.94 0.18 0.02 0.04 0.07 0.10 0.03
-3.0: 0.85 0.17 0.01 0.04 0.06 0.09 0.02
-2.8: 0.81 0.16 0.01 0.03 0.05 0.10 0.02
-2.6: 0.89 0.19 0.01 0.03 0.05 0.11 0.02
-2.4: 1.12 0.24 0.01 0.04 0.07 0.14 0.03
-2.2: 0.83 0.15 0.01 0.03 0.05 0.12 0.02
-2.0: 0.77 0.09 0.01 0.04 0.05 0.15 0.02
-1.8: 0.78 0.07 0.01 0.04 0.06 0.19 0.01
-1.6: 0.84 0.06 0.01 0.05 0.06 0.22 0.01
-1.4: 0.63 0.04 0.01 0.03 0.04 0.20 0.01
-1.2: 0.57 0.02 0.00 0.03 0.04 0.21 0.01
-1.0: 0.53 0.01 0.00 0.03 0.03 0.22 0.00
-0.8: 0.45 0.01 0.00 0.02 0.02 0.20 0.01
-0.6: 0.34 0.00 0.00 0.01 0.02 0.15 0.01
-0.4: 0.28 0.00 0.00 0.01 0.02 0.13 0.01
-0.2: 0.35 0.01 0.00 0.01 0.02 0.15 0.01
0.0: 0.09 0.00 0.00 0.00 0.00 0.04 0.00
1.8: 0.01 0.00 0.00 0.00 0.00 0.00 0.00
2.0: 0.08 0.00 0.00 0.00 0.00 0.01 0.02
2.2: 0.03 0.00 0.00 0.00 0.00 0.00 0.01
2.4: 0.03 0.00 0.00 0.00 0.00 0.01 0.01
2.6: 0.31 0.00 0.01 0.00 0.00 0.05 0.07
2.8: 0.36 0.00 0.01 0.00 0.00 0.06 0.09
3.0: 0.43 0.00 0.02 0.01 0.00 0.08 0.09
3.2: 0.28 0.00 0.02 0.00 0.00 0.05 0.06
3.4: 0.26 0.00 0.02 0.01 0.00 0.03 0.05
3.6: 0.41 0.01 0.05 0.01 0.00 0.05 0.06
3.8: 0.46 0.01 0.07 0.02 0.01 0.05 0.04
4.0: 0.38 0.01 0.07 0.02 0.01 0.03 0.02
4.2: 0.54 0.02 0.12 0.02 0.01 0.04 0.01
4.4: 0.43 0.01 0.10 0.02 0.01 0.03 0.01
4.6: 0.51 0.02 0.11 0.02 0.01 0.04 0.01
4.8: 0.60 0.02 0.11 0.03 0.01 0.05 0.02
5.0: 0.49 0.02 0.08 0.03 0.01 0.04 0.01
5.2: 0.27 0.01 0.04 0.02 0.01 0.03 0.00
5.4: 0.35 0.01 0.04 0.03 0.01 0.03 0.01
5.6: 0.57 0.01 0.04 0.06 0.02 0.03 0.01
5.8: 0.63 0.01 0.04 0.07 0.02 0.04 0.01
6.0: 0.56 0.01 0.03 0.06 0.01 0.04 0.01
6.2: 0.60 0.02 0.04 0.07 0.01 0.04 0.01
6.4: 0.42 0.01 0.02 0.05 0.01 0.02 0.01
6.6: 0.56 0.01 0.02 0.07 0.01 0.03 0.01
6.8: 0.52 0.01 0.02 0.07 0.01 0.03 0.00
7.0: 0.65 0.01 0.02 0.09 0.01 0.03 0.01
7.2: 0.51 0.01 0.01 0.07 0.01 0.03 0.01
7.4: 0.57 0.01 0.01 0.08 0.01 0.03 0.01

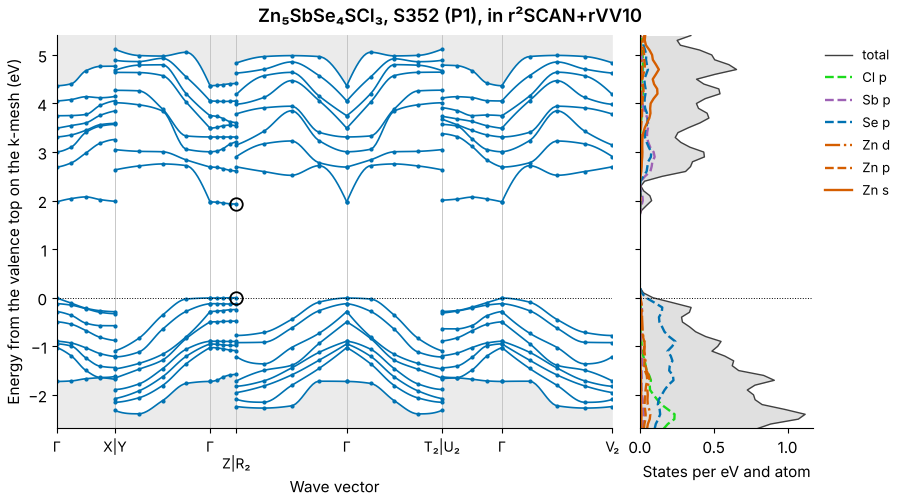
Bands and density of states of S352, in its cell of 14 atoms. The gap is 1.93 eV and direct. The valence top lies at Z with most weight on Se p, and the conduction bottom at Z with most on Sb p. Dots are calculated levels and lines join them in order of energy; only 16 bands round the valence top were kept, and any others lie in the grey areas. Rings mark the band edges.

S390, an ordered state, has 14 atoms in the cell that was calculated.
Relaxed:
Cm; a 28.217, b 3.904, c 6.388, α 90.0, β 97.2, γ 90.0
Zn 2a 0.585 0.000 0.229
Zn 2a 0.888 0.000 0.604
Zn 2a 0.764 0.500 0.569
Zn 2a 0.972 0.000 0.137
Zn 2a 0.511 0.000 0.675
Sb 2a 0.781 0.000 0.115
Se 2a 0.844 0.500 0.472
Se 2a 0.731 0.500 0.904
Se 2a 0.970 0.000 0.517
Se 2a 0.723 0.000 0.394
S 2a 0.509 0.000 0.039
Cl 2a 0.620 0.500 0.132
Cl 2a 0.895 0.000 0.974
Cl 2a 0.589 0.000 0.589
Zn has 4 Se/S/Cl at 2.29–2.46 Å; Sb has 3 Se at 2.57–2.67 Å.
By those neighbours, the Zn polyhedra share corners with one another and form sheets; the Sb polyhedra share corners with one another and form chains. All the bonds between cations and anions together form sheets.
Volume 24.93 Å³/atom. Energy +4.4 meV/atom above DFT's lowest, where the learned potential had +5.1 above its own lowest of these.
On the final k-mesh, 6×4×2, the largest force is 0.018 eV/Å.
The gap is 1.94 eV, and direct to within 0.005 eV.
The valence top lies at Y_2, and is 78% Se p, 9% Zn d and 4% Zn p. Its inverse masses along x, y and z are 0.02, -1.05 and 1.86 per electron mass.
The conduction bottom lies at Y_2, and is 46% Sb p, 16% Se s, 14% Se p, 10% Zn s and 4% Se d. Its inverse masses along x, y and z are 0.10, 6.38 and 2.14 per electron mass.
The relaxation and the bands in r²SCAN+rVV10 took 1922 s on 16 CPU cores (AMD EPYC).
In our DFT code, on that code's own k-mesh, r²SCAN without rVV10 gives a gap of 1.97 eV and the hybrid with 18.9% exact exchange 2.98 eV. That share is 1/ε∞, with ε∞ = 5.29 from r²SCAN's linear response for F3-1, since this one's own ε∞ wasn't calculated. Adding the shift gives 2.95 eV.

S460, an ordered state, has 28 atoms in the cell that was calculated.
Relaxed:
P1; a 3.883, b 6.394, c 27.817, α 86.1, β 90.0, γ 90.0
Zn 0.951 0.402 0.014
Zn 0.449 0.276 0.319
Zn 0.950 0.305 0.197
Zn 0.449 0.763 0.404
Zn 0.948 0.236 0.444
Zn 0.949 0.698 0.517
Zn 0.451 0.980 0.814
Zn 0.952 0.996 0.687
Zn 0.452 0.466 0.901
Zn 0.952 0.940 0.940
Sb 0.450 0.789 0.205
Sb 0.451 0.451 0.709
Se 0.949 0.414 0.277
Se 0.950 0.663 0.149
Se 0.448 0.383 0.402
Se 0.450 0.152 0.159
Se 0.951 0.101 0.770
Se 0.452 0.168 0.647
Se 0.452 0.087 0.898
Se 0.951 0.647 0.658
S 0.949 0.871 0.442
S 0.951 0.575 0.939
Cl 0.451 0.507 0.052
Cl 0.450 0.908 0.326
Cl 0.951 0.044 0.018
Cl 0.449 0.806 0.554
Cl 0.451 0.612 0.824
Cl 0.949 0.341 0.522
Zn has 4 Se/S/Cl at 2.28–2.57 Å; Sb has 3 Se at 2.57–2.66 Å.
By those neighbours, the Zn polyhedra share corners with one another and form sheets; the Sb polyhedra share corners with one another and form chains. All the bonds between cations and anions together form sheets.
Volume 24.61 Å³/atom. Energy +5.2 meV/atom above DFT's lowest, where the learned potential had +6.5 above its own lowest of these.
On the final k-mesh, 6×4×1, the largest force is 0.012 eV/Å.
The gap is 1.47 eV, and direct.
The valence top lies at Γ, and is 76% Se p, 8% Zn d, 4% Zn p and 3% Sb p. Its inverse masses along x, y and z are -2.10, 1.75 and 0.14 per electron mass.
The conduction bottom lies at Γ, and is 43% Sb p, 26% Se p, 8% Se s, 6% Sb s and 4% Se d. Its inverse masses along x, y and z are 5.34, 0.62 and 0.10 per electron mass.
The relaxation and the bands in r²SCAN+rVV10 took 10130 s on 16 CPU cores (AMD EPYC).
In our DFT code, on that code's own k-mesh, r²SCAN without rVV10 gives a gap of 1.50 eV and the hybrid with 18.9% exact exchange 2.49 eV. That share is 1/ε∞, with ε∞ = 5.29 from r²SCAN's linear response for F3-1, since this one's own ε∞ wasn't calculated. Adding the shift gives 2.45 eV.

S469, an ordered state, has 14 atoms in the cell that was calculated.
Its relaxation, from the learned potential's structure, with the volume in Å³/atom, the pressure in GPa, the largest force in eV/Å and the energy in meV/atom above the last step's:
23.757 +0.16 0.205 +0.44
24.235 -0.42 0.201 +1.12
23.781 +0.09 0.009 0.00
Relaxed:
Pm; a 3.961, b 3.892, c 21.681, α 90.0, β 95.0, γ 90.0
Zn 1b 0.560 0.500 0.628
Zn 1b 0.438 0.500 0.375
Zn 1a 0.124 0.000 0.760
Zn 1a 0.876 0.000 0.244
Zn 1a 0.995 0.000 0.495
Sb 1b 0.969 0.500 0.018
Se 1a 0.406 0.000 0.308
Se 1b 0.091 0.500 0.693
Se 1a 0.526 0.000 0.560
Se 1a 0.337 0.000 0.071
S 1b 0.966 0.500 0.434
Cl 1b 0.843 0.500 0.185
Cl 1a 0.650 0.000 0.815
Cl 1b 0.233 0.500 0.922
Zn has 4 Se/S/Cl at 2.32–2.43 Å; Sb has 3 Se/Cl at 2.40–2.63 Å.
By those neighbours, the Zn polyhedra share corners with one another and form sheets; the Sb polyhedra share corners with one another and form chains. All the bonds between cations and anions together form chains and sheets.

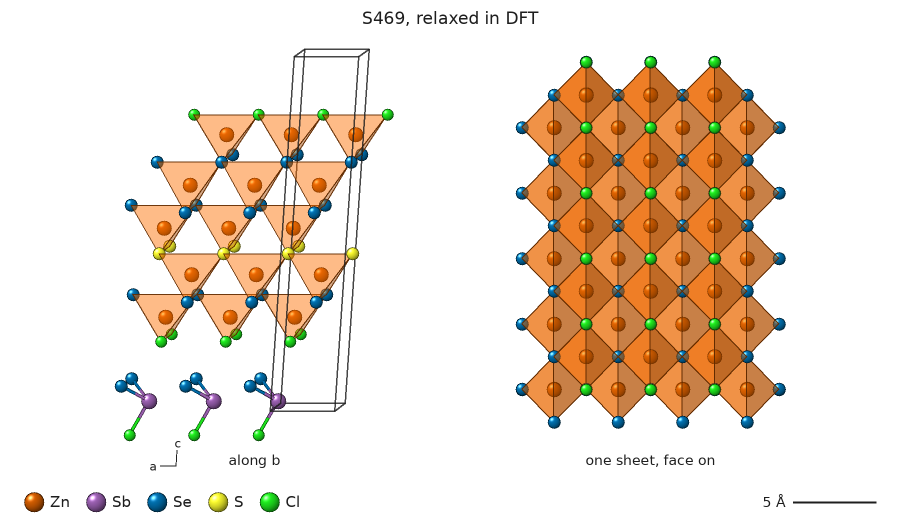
S469, relaxed in DFT, seen along b (left) and as one sheet, face on (right), with its conventional cell outlined. Polyhedra are drawn round Zn.

Volume 23.78 Å³/atom. Energy +3.8 meV/atom above DFT's lowest, where the learned potential had +6.8 above its own lowest of these.
On the final k-mesh, 6×6×1, the largest force is 0.027 eV/Å.
The gap is 1.82 eV, and the smallest direct one 1.84 eV.
The valence top lies at k = (0.000, 0.333, 0.000) in the calculated cell's axes, and is 57% Se p, 17% Sb s, 14% Cl p and 9% Sb p. Its inverse masses along x, y and z are 0.99, 0.19 and 0.05 per electron mass.
The conduction bottom lies at 0.5 of the way from Γ to A, and is 50% Sb p, 12% Se p, 11% Se s, 8% Cl p and 6% Sb s. Its inverse masses along x, y and z are 0.57, 5.05 and -0.02 per electron mass.
The relaxation and the bands in r²SCAN+rVV10 took 989 s on 16 CPU cores (AMD EPYC).
In our DFT code, on that code's own k-mesh, r²SCAN without rVV10 gives a gap of 1.93 eV and the hybrid with 18.9% exact exchange 2.84 eV. That share is 1/ε∞, with ε∞ = 5.29 from r²SCAN's linear response for F3-1, since this one's own ε∞ wasn't calculated. Adding the shift gives 2.73 eV.
The bands nearest the valence top, in eV from it:
Γ: -1.46 -1.38 -1.11 -1.07 -0.97 -0.63 -0.56 -0.37 1.92 2.03 2.94 3.13 3.41 3.60 3.94 4.07
Z: -1.94 -1.44 -1.39 -1.30 -1.11 -1.03 -1.00 -0.46 2.69 3.00 3.12 3.28 3.65 4.04 4.19 4.36
D: -1.85 -1.48 -1.42 -1.30 -1.11 -1.02 -1.00 -0.46 2.71 3.01 3.08 3.27 3.69 4.03 4.21 4.34
B: -1.48 -1.43 -1.09 -0.97 -0.96 -0.69 -0.56 -0.37 1.87 2.12 2.84 3.14 3.51 3.60 3.88 4.03
A: -1.66 -1.54 -1.48 -1.18 -1.11 -0.93 -0.84 -0.12 1.98 2.97 2.97 3.48 3.68 4.17 4.32 4.48
E: -2.96 -2.91 -2.69 -2.68 -2.63 -2.58 -2.01 -1.02 2.82 2.93 3.29 3.57 3.98 4.01 4.14 4.46
C_2: -2.95 -2.86 -2.69 -2.65 -2.65 -2.60 -2.00 -1.02 2.83 2.96 3.27 3.46 4.01 4.05 4.21 4.45
Y_2: -1.65 -1.56 -1.48 -1.17 -1.11 -0.93 -0.84 -0.12 1.98 2.97 2.98 3.48 3.68 4.18 4.32 4.47
0.25 of the way from Γ to Z: -1.61 -1.44 -1.34 -1.09 -0.91 -0.71 -0.60 -0.58 2.41 2.51 3.02 3.29 3.55 3.86 3.92 4.20
0.5 of the way from Γ to Z: -1.76 -1.53 -1.21 -1.16 -1.10 -0.96 -0.67 -0.52 2.66 3.08 3.36 3.50 3.58 3.70 4.03 4.20
0.75 of the way from Γ to Z: -1.82 -1.43 -1.32 -1.28 -1.20 -1.02 -0.83 -0.49 2.56 3.05 3.24 3.56 3.75 3.99 4.04 4.19
0.25 of the way from Z to D: -1.94 -1.45 -1.39 -1.30 -1.11 -1.03 -1.00 -0.46 2.69 3.00 3.12 3.27 3.66 4.04 4.19 4.36
0.5 of the way from Z to D: -1.92 -1.46 -1.40 -1.30 -1.11 -1.03 -1.00 -0.46 2.70 3.00 3.10 3.27 3.68 4.03 4.20 4.35
0.75 of the way from Z to D: -1.87 -1.48 -1.42 -1.30 -1.11 -1.02 -1.00 -0.46 2.71 3.01 3.08 3.27 3.69 4.03 4.21 4.35
0.25 of the way from D to B: -1.94 -1.40 -1.32 -1.25 -1.20 -1.04 -0.83 -0.49 2.54 3.09 3.23 3.59 3.71 3.97 4.03 4.21
0.5 of the way from D to B: -1.67 -1.53 -1.26 -1.15 -1.10 -0.95 -0.67 -0.52 2.69 3.03 3.30 3.53 3.62 3.71 4.02 4.19
0.75 of the way from D to B: -1.58 -1.50 -1.29 -1.08 -0.95 -0.70 -0.60 -0.58 2.37 2.57 3.02 3.30 3.48 3.84 4.04 4.14
0.25 of the way from B to Γ: -1.48 -1.43 -1.09 -0.98 -0.96 -0.68 -0.56 -0.37 1.88 2.11 2.86 3.14 3.50 3.60 3.89 4.04
0.5 of the way from B to Γ: -1.47 -1.41 -1.09 -1.03 -0.97 -0.66 -0.56 -0.37 1.89 2.08 2.89 3.14 3.46 3.60 3.92 4.05
0.75 of the way from B to Γ: -1.46 -1.39 -1.10 -1.06 -0.97 -0.64 -0.56 -0.37 1.91 2.05 2.92 3.14 3.42 3.60 3.93 4.06
0.25 of the way from Γ to A: -1.67 -1.42 -1.30 -0.97 -0.95 -0.79 -0.43 -0.40 1.90 2.53 3.17 3.52 3.61 4.02 4.14 4.22
0.5 of the way from Γ to A: -1.58 -1.32 -1.31 -1.19 -1.10 -0.98 -0.49 -0.05 1.82 3.13 3.31 3.67 3.73 3.94 4.18 4.33
0.75 of the way from Γ to A: -1.58 -1.51 -1.41 -1.21 -1.13 -1.04 -0.66 -0.03 1.88 3.08 3.20 3.43 3.73 4.17 4.30 4.35
0.25 of the way from A to E: -1.92 -1.72 -1.67 -1.57 -1.42 -1.36 -1.14 -0.34 2.40 2.87 3.48 3.99 4.06 4.41 4.63 4.98
0.5 of the way from A to E: -2.40 -2.27 -2.17 -2.10 -1.94 -1.93 -1.34 -0.88 2.18 3.92 4.01 4.13 4.27 4.33 4.45 4.75
0.75 of the way from A to E: -2.81 -2.60 -2.55 -2.50 -2.40 -2.36 -1.84 -1.01 2.40 3.49 3.52 3.71 4.00 4.10 4.35 4.61
0.25 of the way from E to Z: -2.72 -2.66 -2.56 -2.54 -2.46 -2.31 -1.87 -1.04 2.89 2.97 3.49 3.73 4.07 4.11 4.33 4.63
0.5 of the way from E to Z: -2.50 -2.39 -2.12 -2.11 -1.96 -1.84 -1.54 -1.01 2.81 3.23 3.89 4.22 4.29 4.35 4.61 4.67
0.75 of the way from E to Z: -2.13 -1.83 -1.57 -1.55 -1.52 -1.41 -1.18 -0.74 2.91 3.06 3.58 3.62 4.02 4.39 4.53 4.75
0.25 of the way from Z to C_2: -2.11 -1.83 -1.57 -1.55 -1.52 -1.41 -1.19 -0.74 2.91 3.06 3.58 3.62 4.02 4.39 4.53 4.75
0.5 of the way from Z to C_2: -2.49 -2.42 -2.12 -2.11 -1.96 -1.84 -1.54 -1.01 2.81 3.23 3.89 4.22 4.29 4.35 4.61 4.67
0.75 of the way from Z to C_2: -2.72 -2.67 -2.56 -2.53 -2.47 -2.31 -1.87 -1.04 2.89 2.97 3.47 3.72 4.12 4.12 4.29 4.65
0.25 of the way from C_2 to Y_2: -2.78 -2.65 -2.55 -2.50 -2.39 -2.35 -1.85 -1.01 2.40 3.42 3.56 3.72 4.07 4.11 4.25 4.64
0.5 of the way from C_2 to Y_2: -2.40 -2.28 -2.14 -2.12 -1.94 -1.92 -1.34 -0.88 2.18 3.92 4.02 4.13 4.29 4.31 4.44 4.75
0.75 of the way from C_2 to Y_2: -1.88 -1.73 -1.69 -1.57 -1.42 -1.36 -1.13 -0.34 2.40 2.87 3.48 3.98 4.06 4.47 4.59 4.97
0.25 of the way from Y_2 to Γ: -1.56 -1.51 -1.41 -1.23 -1.13 -1.04 -0.66 -0.03 1.88 3.07 3.20 3.43 3.75 4.14 4.27 4.38
0.5 of the way from Y_2 to Γ: -1.58 -1.36 -1.31 -1.17 -1.10 -0.98 -0.49 -0.05 1.82 3.13 3.32 3.66 3.73 3.94 4.24 4.28
0.75 of the way from Y_2 to Γ: -1.67 -1.42 -1.28 -0.97 -0.96 -0.79 -0.43 -0.40 1.90 2.53 3.15 3.54 3.61 4.02 4.14 4.21
The density of states per eV and atom, smeared by 0.1 eV, against the energy in eV from the valence top. An orbital's share counts only what lies in the atoms' spheres. Energies with no states are left out. Columns: total, Cl p, Zn s, Zn p, Zn d, Se p, Sb p.
-8.0: 0.08 0.00 0.00 0.00 0.00 0.00 0.00
-7.8: 0.03 0.00 0.00 0.00 0.00 0.00 0.00
-7.6: 0.01 0.00 0.00 0.00 0.00 0.00 0.00
-7.4: 0.25 0.01 0.00 0.00 0.21 0.00 0.00
-7.2: 1.79 0.02 0.01 0.01 1.52 0.03 0.00
-7.0: 3.57 0.03 0.02 0.01 3.11 0.07 0.00
-6.8: 5.03 0.03 0.02 0.01 4.56 0.09 0.00
-6.6: 4.03 0.01 0.02 0.00 3.76 0.03 0.00
-6.4: 2.68 0.01 0.01 0.00 2.52 0.01 0.00
-6.2: 0.49 0.00 0.00 0.00 0.45 0.00 0.00
-6.0: 0.07 0.01 0.01 0.00 0.02 0.00 0.00
-5.8: 0.12 0.01 0.02 0.00 0.02 0.01 0.00
-5.6: 0.38 0.04 0.06 0.01 0.05 0.04 0.00
-5.4: 0.42 0.03 0.07 0.01 0.05 0.05 0.00
-5.2: 0.56 0.03 0.11 0.01 0.07 0.07 0.00
-5.0: 0.50 0.02 0.09 0.01 0.07 0.07 0.00
-4.8: 0.46 0.03 0.07 0.01 0.06 0.07 0.01
-4.6: 0.41 0.05 0.03 0.01 0.03 0.05 0.03
-4.4: 0.43 0.06 0.03 0.01 0.03 0.05 0.03
-4.2: 0.32 0.04 0.02 0.01 0.03 0.04 0.02
-4.0: 0.62 0.11 0.02 0.02 0.05 0.06 0.02
-3.8: 0.75 0.14 0.02 0.03 0.05 0.07 0.03
-3.6: 0.66 0.12 0.01 0.03 0.05 0.06 0.02
-3.4: 0.84 0.15 0.01 0.04 0.06 0.08 0.02
-3.2: 0.84 0.15 0.01 0.04 0.05 0.10 0.02
-3.0: 0.79 0.14 0.01 0.04 0.05 0.10 0.02
-2.8: 0.96 0.17 0.02 0.04 0.06 0.13 0.02
-2.6: 0.86 0.14 0.01 0.04 0.05 0.13 0.01
-2.4: 0.96 0.15 0.01 0.05 0.05 0.17 0.01
-2.2: 0.86 0.13 0.01 0.05 0.05 0.17 0.01
-2.0: 0.83 0.13 0.01 0.04 0.05 0.17 0.01
-1.8: 0.90 0.10 0.01 0.05 0.06 0.24 0.01
-1.6: 0.66 0.07 0.00 0.04 0.05 0.19 0.01
-1.4: 0.71 0.06 0.00 0.03 0.05 0.22 0.02
-1.2: 0.75 0.07 0.00 0.03 0.04 0.25 0.02
-1.0: 0.58 0.04 0.00 0.02 0.04 0.22 0.01
-0.8: 0.27 0.01 0.00 0.01 0.02 0.11 0.00
-0.6: 0.26 0.01 0.00 0.01 0.01 0.11 0.01
-0.4: 0.18 0.01 0.00 0.00 0.01 0.07 0.01
-0.2: 0.15 0.01 0.00 0.00 0.00 0.06 0.01
0.0: 0.06 0.00 0.00 0.00 0.00 0.02 0.00
1.8: 0.07 0.00 0.00 0.00 0.00 0.00 0.02
2.0: 0.07 0.00 0.00 0.00 0.00 0.00 0.01
2.2: 0.05 0.00 0.00 0.00 0.00 0.00 0.01
2.4: 0.06 0.00 0.00 0.00 0.00 0.01 0.02
2.6: 0.21 0.01 0.01 0.00 0.00 0.02 0.05
2.8: 0.31 0.01 0.02 0.00 0.00 0.03 0.06
3.0: 0.27 0.01 0.03 0.01 0.00 0.02 0.04
3.2: 0.35 0.01 0.04 0.01 0.00 0.04 0.05
3.4: 0.37 0.01 0.04 0.01 0.00 0.03 0.05
3.6: 0.42 0.02 0.06 0.02 0.01 0.03 0.04
3.8: 0.57 0.02 0.10 0.03 0.01 0.04 0.03
4.0: 0.60 0.02 0.10 0.03 0.01 0.05 0.05
4.2: 0.88 0.03 0.15 0.04 0.02 0.08 0.07
4.4: 0.72 0.02 0.09 0.03 0.01 0.08 0.08
4.6: 0.37 0.01 0.05 0.02 0.01 0.04 0.03
4.8: 0.43 0.01 0.09 0.02 0.01 0.04 0.01
5.0: 0.50 0.02 0.08 0.04 0.01 0.04 0.01
5.2: 0.48 0.01 0.07 0.05 0.01 0.04 0.00
5.4: 0.34 0.01 0.03 0.04 0.01 0.03 0.00
5.6: 0.26 0.00 0.02 0.03 0.01 0.02 0.00
5.8: 0.36 0.01 0.03 0.04 0.01 0.03 0.00
6.0: 0.51 0.01 0.03 0.06 0.02 0.04 0.00
6.2: 0.44 0.01 0.02 0.06 0.01 0.03 0.00
6.4: 0.50 0.01 0.01 0.09 0.01 0.03 0.00
6.6: 0.53 0.01 0.02 0.08 0.01 0.04 0.00
6.8: 0.63 0.01 0.01 0.11 0.02 0.03 0.00
7.0: 0.53 0.01 0.01 0.08 0.01 0.02 0.00
7.2: 0.60 0.01 0.01 0.11 0.01 0.03 0.00
7.4: 0.55 0.01 0.01 0.09 0.01 0.03 0.00

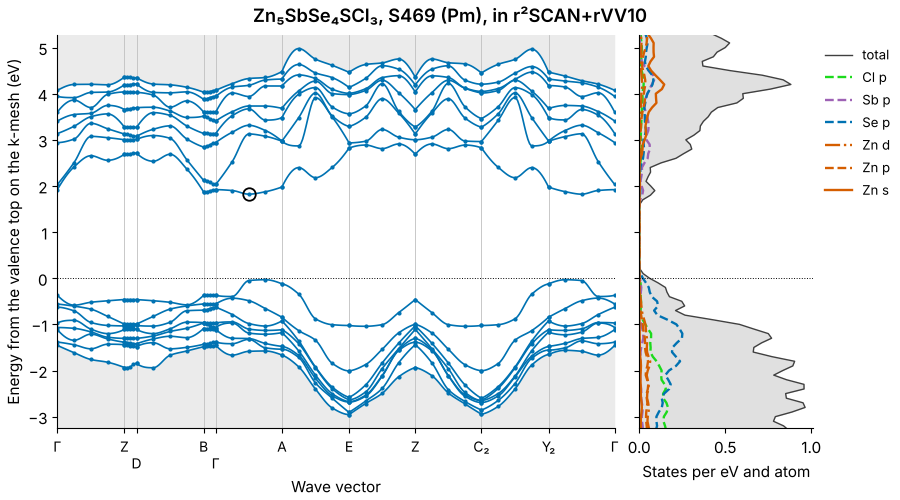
Bands and density of states of S469, in its cell of 14 atoms. The gap is 1.82 eV and indirect. The valence top lies at k = (0.00, 0.33, 0.00) in the calculated cell's axes with most weight on Se p, and the conduction bottom between Γ and A with most on Sb p. Dots are calculated levels and lines join them in order of energy; only 16 bands round the valence top were kept, and any others lie in the grey areas. A ring marks the conduction bottom.
